# The electronic structure of K2Rb2AgHgAs6S18, state by state

The nominal charges in K2Rb2AgHgAs6S18 are K +1, Rb +1, Ag +1, Hg +1, As +5 and S -2. A search with a learned interatomic potential found its low states, of which a few were chosen to stand for the rest. The states were relaxed in DFT (VASP 6.6.1, r²SCAN+rVV10, PAW, a cutoff of 600 eV, no spin-orbit coupling and no U), keeping their symmetry. They were picked by the potential's energies, as the lowest states of the close polymorphs and of some unlike ones, with samples of the orderings, so some low states are left out. The relaxations used a coarser k-mesh than the final energies and bands. A structure is given by its space group, its conventional cell in Å and degrees, and one atom of each site, with its Wyckoff position and fractional coordinates. Wave vectors and meshes refer to the primitive cell that was calculated, which isn't always the one printed. An atom's neighbours are those within 1.2 times the distance of its nearest, with each distance scaled by the two atoms' covalent radii, and any within the sum of those radii.

F1-1, one ordering of polymorph F1, has 60 atoms in the cell that was calculated.
Its relaxation, from the learned potential's structure, with the volume in Å³/atom, the pressure in GPa, the largest force in eV/Å and the energy in meV/atom above the last step's:
26.334 +0.68 0.256 +2.15
26.864 +0.36 0.248 +1.88
26.775 +0.11 0.119 +0.27
26.623 +0.06 0.170 +0.21
26.706 +0.05 0.030 0.00
Relaxed:
P1; a 7.162, b 14.943, c 15.328, α 92.8, β 93.2, γ 101.4
K 0.239 0.969 0.879
K 0.019 0.575 0.701
K 0.675 0.770 0.289
K 0.072 0.591 0.153
Rb 0.885 0.126 0.257
Rb 0.801 0.226 0.753
Rb 0.503 0.402 0.163
Rb 0.610 0.778 0.821
Ag 0.884 0.974 0.715
Ag 0.343 0.907 0.338
Hg 0.409 0.414 0.648
Hg 0.333 0.458 0.378
As 0.297 0.001 0.122
As 0.206 0.002 0.551
As 0.706 0.912 0.530
As 0.748 0.048 0.945
As 0.945 0.310 0.050
As 0.879 0.390 0.493
As 0.361 0.261 0.486
As 0.373 0.344 0.877
As 0.601 0.605 0.987
As 0.522 0.647 0.584
As 0.128 0.667 0.392
As 0.086 0.747 0.987
S 0.646 0.007 0.806
S 0.344 0.054 0.257
S 0.567 0.160 0.946
S 0.400 0.828 0.003
S 0.688 0.960 0.398
S 0.184 0.943 0.679
S 0.352 0.756 0.624
S 0.398 0.828 0.512
S 0.460 0.881 0.131
S 0.508 0.091 0.578
S 0.649 0.220 0.070
S 0.526 0.148 0.458
S 0.307 0.282 0.743
S 0.997 0.363 0.184
S 0.205 0.460 0.868
S 0.043 0.138 0.926
S 0.348 0.299 0.348
S 0.764 0.385 0.624
S 0.034 0.115 0.586
S 0.050 0.184 0.473
S 0.119 0.192 0.052
S 0.180 0.471 0.533
S 0.291 0.521 0.991
S 0.346 0.604 0.321
S 0.080 0.747 0.846
S 0.638 0.626 0.126
S 0.927 0.869 0.003
S 0.676 0.422 0.856
S 0.109 0.767 0.292
S 0.513 0.582 0.711
S 0.752 0.518 0.464
S 0.845 0.562 0.346
S 0.755 0.482 0.980
S 0.822 0.735 0.619
S 0.989 0.919 0.131
S 0.873 0.796 0.503
K has 7 or 8 S at 3.07–3.68 Å; Rb has 8 or 9 S at 3.21–3.98 Å; Ag has 2 or 3 S at 2.38–2.58 Å; Hg has 3 or 4 S at 2.38–2.71 Å; As has 3 S at 2.14–2.36 Å; S–S contacts of 2.05–2.08 Å.
By those neighbours, the K polyhedra share corners and faces with one another and form chains; the Rb polyhedra share corners, edges and faces with one another and form chains; no two Ag share an anion; the Hg polyhedra share corners with one another and form isolated groups; no two As share an anion. All the bonds between cations and anions together form sheets.

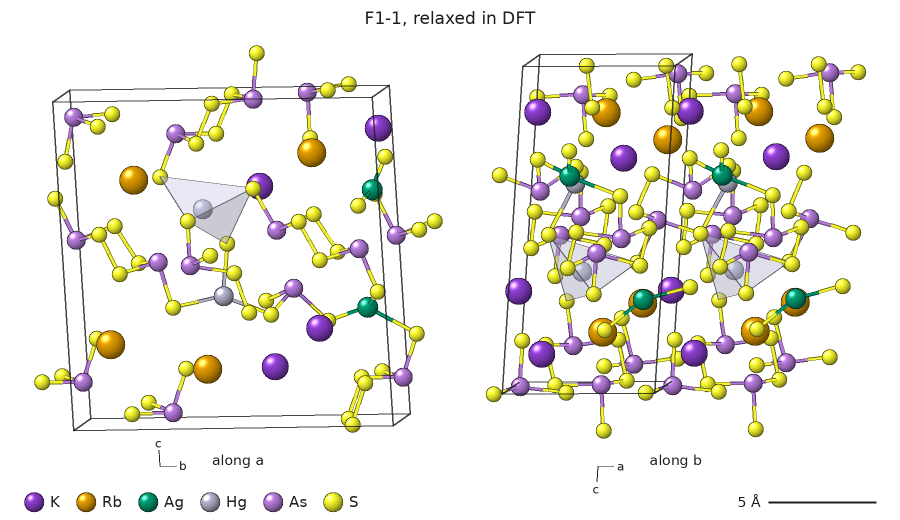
F1-1, relaxed in DFT, seen along a (left) and along b (right), with its conventional cell outlined. Polyhedra are drawn round Hg where four to nine neighbours enclose it, and the bonds of K and Rb are left out.

Volume 26.71 Å³/atom. Energy 0.0 meV/atom above DFT's lowest, where the learned potential had 0.0 above its own lowest of these.
On the final k-mesh, 4×2×2, the largest force is 0.050 eV/Å.
The gap is 1.79 eV, and the smallest direct one 1.80 eV.
The valence top lies at k = (0.000, 0.500, 0.500) in the calculated cell's axes, and is 58% S p, 14% As p, 13% Ag d and 5% As s. Its inverse masses along x, y and z are 0.10, 0.30 and 0.10 per electron mass.
The conduction bottom lies at k = (0.000, 0.000, 0.000) in the calculated cell's axes, and is 42% As p, 23% S p, 15% Hg s, 8% S s and 6% As s. Its inverse masses along x, y and z are 0.93, 0.23 and 0.21 per electron mass.
The relaxation and the bands in r²SCAN+rVV10 took 7315 s on 16 CPU cores (AMD EPYC).
In our DFT code, on that code's own k-mesh, r²SCAN without rVV10 gives a gap of 1.84 eV and the hybrid with 19.9% exact exchange 3.00 eV. That share is 1/ε∞, with ε∞ = 5.03 from r²SCAN's linear response for this state. Adding the shift gives 2.95 eV.
The bands nearest the valence top, in eV from it:
Γ: -0.46 -0.44 -0.36 -0.30 -0.26 -0.24 -0.15 -0.03 1.79 2.00 2.17 2.33 2.42 2.44 2.50 2.54
X: -0.51 -0.40 -0.36 -0.29 -0.29 -0.25 -0.15 -0.03 1.81 1.98 2.28 2.36 2.41 2.45 2.52 2.54
Y: -0.48 -0.45 -0.43 -0.32 -0.26 -0.24 -0.10 -0.01 1.81 2.05 2.13 2.25 2.33 2.47 2.52 2.59
Z: -0.58 -0.53 -0.48 -0.43 -0.36 -0.29 -0.14 -0.09 2.02 2.27 2.36 2.43 2.51 2.53 2.63 2.69
R_2: -0.58 -0.55 -0.50 -0.39 -0.36 -0.27 -0.14 -0.12 2.03 2.31 2.39 2.44 2.47 2.51 2.63 2.66
T_2: -0.59 -0.54 -0.47 -0.38 -0.35 -0.27 -0.14 -0.13 2.03 2.32 2.37 2.41 2.46 2.54 2.63 2.67
U_2: -0.57 -0.52 -0.48 -0.45 -0.37 -0.30 -0.13 -0.08 2.02 2.28 2.37 2.45 2.49 2.54 2.65 2.73
V_2: -0.51 -0.46 -0.38 -0.33 -0.28 -0.26 -0.11 0.00 1.81 2.08 2.15 2.30 2.36 2.50 2.52 2.60
0.2 of the way from Γ to X: -0.47 -0.44 -0.36 -0.30 -0.26 -0.24 -0.15 -0.03 1.80 2.00 2.17 2.34 2.42 2.43 2.50 2.54
0.4 of the way from Γ to X: -0.48 -0.43 -0.36 -0.30 -0.27 -0.24 -0.15 -0.03 1.80 1.99 2.19 2.35 2.42 2.43 2.50 2.54
0.6 of the way from Γ to X: -0.49 -0.41 -0.36 -0.30 -0.28 -0.25 -0.15 -0.03 1.80 1.99 2.23 2.36 2.42 2.43 2.50 2.54
0.8 of the way from Γ to X: -0.50 -0.40 -0.36 -0.29 -0.28 -0.25 -0.15 -0.03 1.81 1.98 2.26 2.37 2.41 2.44 2.51 2.54
0.2 of the way from Y to Γ: -0.48 -0.45 -0.43 -0.32 -0.26 -0.24 -0.10 -0.01 1.81 2.04 2.14 2.26 2.33 2.47 2.52 2.59
0.4 of the way from Y to Γ: -0.47 -0.45 -0.42 -0.32 -0.26 -0.24 -0.11 -0.01 1.80 2.02 2.16 2.28 2.33 2.47 2.50 2.58
0.6 of the way from Y to Γ: -0.46 -0.45 -0.40 -0.31 -0.26 -0.24 -0.13 -0.02 1.80 2.01 2.17 2.32 2.34 2.47 2.50 2.56
0.8 of the way from Y to Γ: -0.46 -0.44 -0.38 -0.31 -0.26 -0.24 -0.14 -0.03 1.80 2.00 2.17 2.33 2.38 2.46 2.50 2.55
0.2 of the way from Γ to Z: -0.49 -0.47 -0.41 -0.34 -0.28 -0.22 -0.14 -0.02 1.82 2.02 2.17 2.31 2.41 2.45 2.54 2.58
0.4 of the way from Γ to Z: -0.55 -0.49 -0.47 -0.36 -0.32 -0.24 -0.13 -0.01 1.90 2.10 2.20 2.32 2.42 2.47 2.57 2.60
0.6 of the way from Γ to Z: -0.56 -0.52 -0.49 -0.38 -0.35 -0.29 -0.13 -0.03 1.98 2.22 2.26 2.36 2.43 2.49 2.62 2.66
0.8 of the way from Γ to Z: -0.57 -0.54 -0.47 -0.43 -0.35 -0.30 -0.13 -0.07 2.01 2.28 2.33 2.40 2.48 2.51 2.64 2.69
0.2 of the way from R_2 to Γ: -0.55 -0.54 -0.50 -0.38 -0.36 -0.29 -0.13 -0.10 2.01 2.28 2.35 2.45 2.48 2.50 2.61 2.66
0.4 of the way from R_2 to Γ: -0.55 -0.53 -0.47 -0.39 -0.35 -0.29 -0.13 -0.05 1.97 2.20 2.29 2.42 2.47 2.51 2.56 2.65
0.6 of the way from R_2 to Γ: -0.53 -0.49 -0.47 -0.35 -0.32 -0.25 -0.13 -0.02 1.90 2.09 2.23 2.37 2.44 2.46 2.56 2.62
0.8 of the way from R_2 to Γ: -0.49 -0.46 -0.42 -0.32 -0.28 -0.23 -0.14 -0.03 1.82 2.02 2.19 2.34 2.41 2.44 2.53 2.58
0.2 of the way from Γ to T_2: -0.49 -0.46 -0.41 -0.32 -0.28 -0.23 -0.14 -0.03 1.82 2.02 2.18 2.33 2.42 2.45 2.53 2.59
0.4 of the way from Γ to T_2: -0.53 -0.49 -0.47 -0.35 -0.32 -0.25 -0.12 -0.03 1.90 2.09 2.22 2.35 2.43 2.49 2.56 2.63
0.6 of the way from Γ to T_2: -0.56 -0.52 -0.45 -0.38 -0.35 -0.29 -0.13 -0.05 1.97 2.19 2.28 2.40 2.45 2.50 2.60 2.64
0.8 of the way from Γ to T_2: -0.58 -0.55 -0.46 -0.37 -0.36 -0.30 -0.13 -0.10 2.02 2.28 2.34 2.43 2.45 2.51 2.63 2.67
0.2 of the way from U_2 to Γ: -0.55 -0.52 -0.48 -0.45 -0.36 -0.30 -0.12 -0.06 2.01 2.28 2.33 2.42 2.47 2.53 2.62 2.71
0.4 of the way from U_2 to Γ: -0.56 -0.52 -0.48 -0.40 -0.35 -0.29 -0.12 -0.03 1.97 2.22 2.28 2.37 2.42 2.52 2.57 2.65
0.6 of the way from U_2 to Γ: -0.54 -0.49 -0.48 -0.37 -0.31 -0.24 -0.13 -0.01 1.90 2.10 2.22 2.34 2.40 2.48 2.55 2.60
0.8 of the way from U_2 to Γ: -0.49 -0.46 -0.42 -0.33 -0.27 -0.23 -0.14 -0.02 1.82 2.02 2.18 2.32 2.40 2.46 2.53 2.58
0.2 of the way from Γ to V_2: -0.47 -0.44 -0.37 -0.31 -0.26 -0.24 -0.14 -0.03 1.80 2.00 2.17 2.34 2.38 2.45 2.50 2.55
0.4 of the way from Γ to V_2: -0.48 -0.43 -0.38 -0.32 -0.27 -0.24 -0.13 -0.02 1.81 2.01 2.19 2.33 2.36 2.46 2.50 2.57
0.6 of the way from Γ to V_2: -0.50 -0.44 -0.39 -0.32 -0.29 -0.25 -0.12 -0.01 1.81 2.03 2.19 2.30 2.36 2.48 2.51 2.57
0.8 of the way from Γ to V_2: -0.51 -0.46 -0.38 -0.33 -0.28 -0.25 -0.11 0.00 1.81 2.06 2.17 2.31 2.36 2.49 2.54 2.56
The density of states per eV and atom, smeared by 0.1 eV, against the energy in eV from the valence top. An orbital's share counts only what lies in the atoms' spheres. Energies with no states are left out. Columns: total, S p, K d, As p, Rb d, Ag d, Hg d.
-7.2: 0.02 0.00 0.00 0.00 0.00 0.00 0.01
-7.0: 0.19 0.01 0.00 0.00 0.00 0.00 0.13
-6.8: 0.40 0.01 0.00 0.01 0.00 0.00 0.29
-6.6: 0.46 0.01 0.00 0.01 0.00 0.00 0.36
-6.4: 0.52 0.01 0.00 0.00 0.00 0.00 0.42
-6.2: 0.07 0.00 0.00 0.00 0.00 0.00 0.06
-6.0: 0.08 0.02 0.00 0.01 0.00 0.00 0.00
-5.8: 0.37 0.08 0.00 0.05 0.00 0.00 0.01
-5.6: 0.44 0.09 0.00 0.06 0.00 0.01 0.01
-5.4: 0.52 0.10 0.00 0.06 0.00 0.01 0.01
-5.2: 0.67 0.13 0.00 0.07 0.00 0.01 0.01
-5.0: 0.66 0.12 0.00 0.07 0.00 0.01 0.01
-4.8: 0.58 0.11 0.00 0.07 0.00 0.02 0.01
-4.6: 0.52 0.09 0.00 0.07 0.00 0.02 0.01
-4.4: 0.58 0.11 0.00 0.07 0.00 0.03 0.01
-4.2: 0.65 0.11 0.00 0.08 0.00 0.05 0.01
-4.0: 0.54 0.09 0.00 0.06 0.00 0.08 0.00
-3.8: 0.56 0.09 0.00 0.05 0.00 0.11 0.00
-3.6: 0.53 0.08 0.00 0.05 0.00 0.12 0.00
-3.4: 0.57 0.07 0.00 0.05 0.00 0.18 0.00
-3.2: 0.49 0.07 0.00 0.05 0.00 0.12 0.00
-3.0: 0.58 0.08 0.00 0.07 0.00 0.12 0.00
-2.8: 0.55 0.08 0.00 0.07 0.00 0.12 0.00
-2.6: 0.58 0.10 0.00 0.07 0.00 0.08 0.01
-2.4: 0.55 0.10 0.00 0.06 0.00 0.05 0.00
-2.2: 0.65 0.13 0.00 0.06 0.00 0.03 0.00
-2.0: 0.71 0.15 0.00 0.05 0.00 0.04 0.01
-1.8: 0.72 0.16 0.00 0.04 0.00 0.03 0.01
-1.6: 0.72 0.16 0.00 0.04 0.00 0.03 0.01
-1.4: 0.61 0.14 0.00 0.03 0.00 0.02 0.01
-1.2: 0.76 0.18 0.00 0.03 0.00 0.02 0.01
-1.0: 0.84 0.21 0.00 0.04 0.00 0.01 0.01
-0.8: 0.84 0.22 0.00 0.04 0.00 0.02 0.01
-0.6: 0.84 0.21 0.00 0.05 0.00 0.02 0.01
-0.4: 0.57 0.15 0.00 0.04 0.00 0.02 0.00
-0.2: 0.35 0.09 0.00 0.02 0.00 0.02 0.00
0.0: 0.18 0.04 0.00 0.01 0.00 0.02 0.00
0.2: 0.01 0.00 0.00 0.00 0.00 0.00 0.00
1.8: 0.06 0.01 0.00 0.01 0.00 0.00 0.00
2.0: 0.16 0.02 0.00 0.02 0.00 0.00 0.00
2.2: 0.24 0.03 0.00 0.04 0.00 0.00 0.00
2.4: 0.45 0.06 0.00 0.08 0.00 0.00 0.00
2.6: 0.55 0.08 0.00 0.08 0.00 0.00 0.00
2.8: 0.70 0.11 0.00 0.09 0.00 0.00 0.00
3.0: 0.80 0.13 0.00 0.10 0.00 0.00 0.00
3.2: 0.82 0.14 0.00 0.12 0.00 0.00 0.00
3.4: 0.73 0.11 0.00 0.12 0.00 0.00 0.00
3.6: 0.61 0.09 0.00 0.11 0.00 0.00 0.00
3.8: 0.55 0.08 0.00 0.11 0.00 0.00 0.00
4.0: 0.61 0.08 0.00 0.13 0.00 0.00 0.00
4.2: 0.61 0.08 0.00 0.13 0.00 0.00 0.00
4.4: 0.55 0.07 0.00 0.12 0.00 0.00 0.00
4.6: 0.49 0.06 0.00 0.10 0.00 0.00 0.00
4.8: 0.24 0.03 0.00 0.05 0.00 0.00 0.00
5.0: 0.13 0.01 0.00 0.01 0.00 0.00 0.00
5.2: 0.10 0.01 0.00 0.01 0.00 0.00 0.00
5.4: 0.21 0.02 0.00 0.01 0.00 0.00 0.00
5.6: 0.30 0.02 0.01 0.01 0.01 0.00 0.00
5.8: 0.37 0.02 0.01 0.01 0.01 0.00 0.00
6.0: 0.46 0.02 0.01 0.02 0.02 0.00 0.00
6.2: 0.53 0.03 0.02 0.02 0.02 0.00 0.00
6.4: 0.57 0.03 0.02 0.02 0.02 0.00 0.00
6.6: 0.58 0.03 0.02 0.02 0.03 0.00 0.00
6.8: 0.68 0.03 0.03 0.02 0.04 0.00 0.00
7.0: 0.70 0.03 0.03 0.02 0.05 0.00 0.00
7.2: 0.69 0.03 0.04 0.02 0.05 0.00 0.00
7.4: 0.78 0.03 0.05 0.02 0.05 0.00 0.00
7.6: 0.82 0.03 0.05 0.02 0.06 0.00 0.00
7.8: 0.86 0.03 0.06 0.02 0.07 0.00 0.00
8.0: 0.89 0.04 0.07 0.02 0.07 0.00 0.00
8.2: 0.91 0.04 0.08 0.02 0.07 0.00 0.00
8.4: 0.89 0.04 0.08 0.02 0.06 0.00 0.00
8.6: 0.90 0.04 0.09 0.02 0.06 0.00 0.00

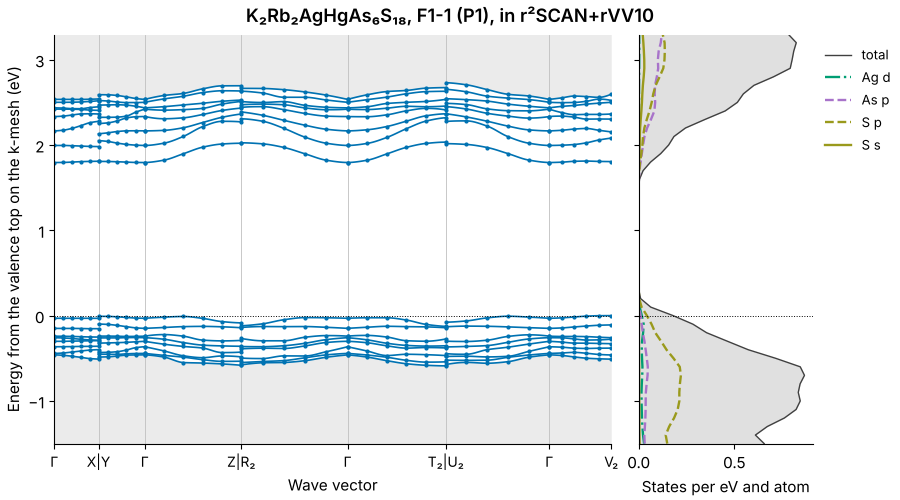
Bands and density of states of F1-1, in its cell of 60 atoms. The gap is 1.79 eV and indirect. The valence top lies at k = (0.00, 0.50, 0.50) in the calculated cell's axes with most weight on S p, and the conduction bottom at Γ with most on As p. Dots are calculated levels and lines join them in order of energy; only 16 bands round the valence top were kept, and any others lie in the grey areas.

F1-16, an ordering of polymorph F1, has 60 atoms in the cell that was calculated.
Its relaxation, from the learned potential's structure, with the volume in Å³/atom, the pressure in GPa, the largest force in eV/Å and the energy in meV/atom above the last step's:
26.366 +0.69 0.252 +2.21
26.897 +0.37 0.246 +1.98
26.747 +0.07 0.063 +0.14
26.717 +0.08 0.041 +0.07
26.766 +0.14 0.035 +0.01
26.950 -0.07 0.040 +0.13
26.829 -0.02 0.012 +0.01
26.785 +0.04 0.018 0.00
Relaxed:
P1; a 7.193, b 14.941, c 15.321, α 92.3, β 92.1, γ 102.1
K 0.238 0.973 0.877
K 0.813 0.223 0.752
K 0.475 0.390 0.151
K 0.682 0.776 0.283
Rb 0.875 0.127 0.257
Rb 0.013 0.570 0.703
Rb 0.606 0.777 0.822
Rb 0.073 0.589 0.157
Ag 0.887 0.976 0.714
Ag 0.346 0.911 0.342
Hg 0.424 0.413 0.647
Hg 0.345 0.462 0.375
As 0.288 0.002 0.123
As 0.215 0.005 0.549
As 0.707 0.917 0.530
As 0.744 0.048 0.943
As 0.938 0.309 0.050
As 0.892 0.386 0.494
As 0.369 0.265 0.480
As 0.376 0.337 0.874
As 0.593 0.597 0.989
As 0.531 0.649 0.584
As 0.129 0.672 0.401
As 0.077 0.751 0.987
S 0.647 0.011 0.804
S 0.334 0.055 0.256
S 0.567 0.161 0.945
S 0.391 0.831 0.003
S 0.689 0.963 0.397
S 0.187 0.946 0.677
S 0.356 0.755 0.627
S 0.401 0.829 0.514
S 0.446 0.882 0.130
S 0.514 0.097 0.575
S 0.640 0.217 0.070
S 0.535 0.153 0.454
S 0.312 0.278 0.741
S 0.990 0.356 0.185
S 0.208 0.451 0.866
S 0.039 0.140 0.923
S 0.361 0.305 0.342
S 0.765 0.369 0.623
S 0.040 0.117 0.582
S 0.060 0.185 0.467
S 0.109 0.191 0.050
S 0.191 0.468 0.533
S 0.285 0.510 0.989
S 0.356 0.614 0.331
S 0.076 0.752 0.846
S 0.608 0.611 0.130
S 0.920 0.872 0.004
S 0.680 0.418 0.856
S 0.111 0.770 0.299
S 0.522 0.580 0.710
S 0.759 0.514 0.472
S 0.852 0.565 0.355
S 0.748 0.475 0.981
S 0.826 0.740 0.619
S 0.978 0.920 0.133
S 0.877 0.803 0.502
K has 7 or 8 S at 3.07–3.87 Å (uncounted ones from 3.80); Rb has 8 or 10 S at 3.24–4.06 Å; Ag has 2 or 3 S at 2.38–2.58 Å; Hg has 3 or 4 S at 2.37–2.71 Å; As has 3 S at 2.15–2.35 Å; S–S contacts of 2.05–2.08 Å.
By those neighbours, the K polyhedra share corners and edges with one another and form chains; the Rb polyhedra share corners and faces with one another and form chains; no two Ag share an anion; the Hg polyhedra share corners with one another and form isolated groups; no two As share an anion. All the bonds between cations and anions together form sheets.

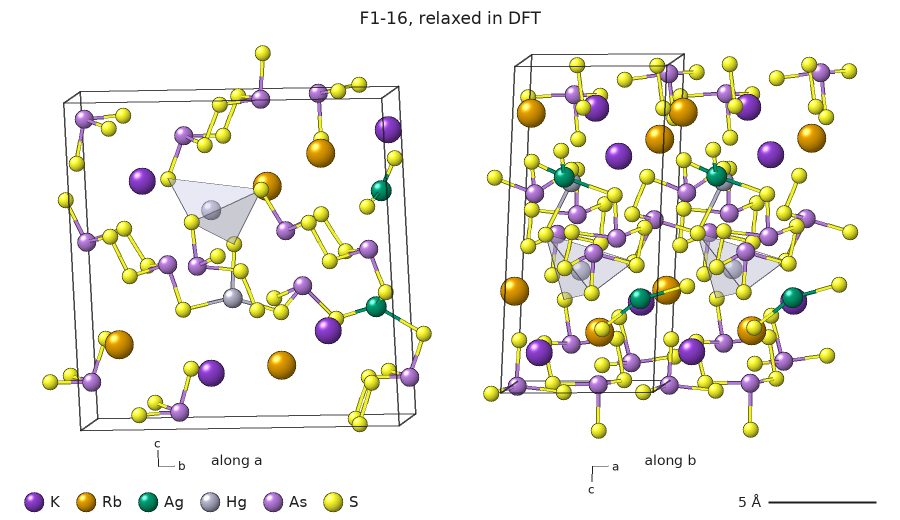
F1-16, relaxed in DFT, seen along a (left) and along b (right), with its conventional cell outlined. Polyhedra are drawn round Hg where four to nine neighbours enclose it, and the bonds of K and Rb are left out.

Volume 26.79 Å³/atom. Energy +1.7 meV/atom above DFT's lowest, where the learned potential had +1.8 above its own lowest of these.
On the final k-mesh, 4×2×2, the largest force is 0.036 eV/Å.
The gap is 1.74 eV, and the smallest direct one 1.75 eV.
The valence top lies at k = (0.000, 0.500, 0.500) in the calculated cell's axes, and is 58% S p, 14% As p, 14% Ag d and 5% As s. Its inverse masses along x, y and z are -0.08, 0.06 and 0.05 per electron mass.
The conduction bottom lies at k = (0.000, 0.000, 0.000) in the calculated cell's axes, and is 47% As p, 22% S p, 10% Hg s, 7% S s and 7% As s. Its inverse masses along x, y and z are 1.13, 0.39 and 0.08 per electron mass.
The relaxation and the bands in r²SCAN+rVV10 took 21492 s on 16 CPU cores (Intel(R) Xeon(R) Processor).
In our DFT code, on that code's own k-mesh, r²SCAN without rVV10 gives a gap of 1.77 eV and the hybrid with 19.9% exact exchange 2.92 eV. That share is 1/ε∞, with ε∞ = 5.03 from r²SCAN's linear response for F1-1, since this one's own ε∞ wasn't calculated. Adding the shift gives 2.89 eV.
The density of states per eV and atom, smeared by 0.1 eV, against the energy in eV from the valence top. An orbital's share counts only what lies in the atoms' spheres. Energies with no states are left out. Columns: total, S p, As p, Ag d, Hg d.
-7.2: 0.03 0.00 0.00 0.00 0.02
-7.0: 0.19 0.01 0.00 0.00 0.13
-6.8: 0.37 0.01 0.01 0.00 0.28
-6.6: 0.46 0.01 0.01 0.00 0.35
-6.4: 0.54 0.01 0.00 0.00 0.43
-6.2: 0.09 0.00 0.00 0.00 0.07
-6.0: 0.15 0.03 0.02 0.00 0.00
-5.8: 0.36 0.08 0.05 0.00 0.01
-5.6: 0.43 0.08 0.05 0.01 0.01
-5.4: 0.58 0.11 0.07 0.01 0.01
-5.2: 0.63 0.12 0.07 0.01 0.01
-5.0: 0.65 0.12 0.07 0.01 0.01
-4.8: 0.58 0.11 0.07 0.02 0.01
-4.6: 0.53 0.10 0.07 0.02 0.01
-4.4: 0.59 0.11 0.08 0.03 0.01
-4.2: 0.66 0.12 0.08 0.06 0.01
-4.0: 0.54 0.09 0.05 0.08 0.00
-3.8: 0.54 0.09 0.05 0.11 0.00
-3.6: 0.52 0.08 0.04 0.13 0.00
-3.4: 0.56 0.07 0.05 0.17 0.00
-3.2: 0.52 0.07 0.06 0.12 0.00
-3.0: 0.56 0.08 0.07 0.12 0.00
-2.8: 0.54 0.08 0.07 0.12 0.00
-2.6: 0.59 0.10 0.07 0.08 0.00
-2.4: 0.55 0.10 0.06 0.04 0.00
-2.2: 0.68 0.14 0.06 0.04 0.00
-2.0: 0.71 0.15 0.05 0.03 0.01
-1.8: 0.72 0.16 0.04 0.03 0.01
-1.6: 0.70 0.16 0.03 0.03 0.01
-1.4: 0.64 0.15 0.03 0.02 0.01
-1.2: 0.80 0.20 0.04 0.02 0.01
-1.0: 0.81 0.20 0.04 0.01 0.01
-0.8: 0.84 0.21 0.04 0.02 0.01
-0.6: 0.79 0.20 0.05 0.02 0.01
-0.4: 0.52 0.13 0.03 0.02 0.00
-0.2: 0.36 0.09 0.02 0.02 0.00
0.0: 0.18 0.04 0.01 0.02 0.00
0.2: 0.01 0.00 0.00 0.00 0.00
1.6: 0.01 0.00 0.00 0.00 0.00
1.8: 0.08 0.01 0.01 0.00 0.00
2.0: 0.19 0.02 0.03 0.00 0.00
2.2: 0.28 0.03 0.05 0.00 0.00
2.4: 0.45 0.06 0.08 0.00 0.00
2.6: 0.55 0.08 0.08 0.00 0.00
2.8: 0.74 0.12 0.10 0.00 0.00
3.0: 0.78 0.13 0.10 0.00 0.00
3.2: 0.77 0.12 0.11 0.00 0.00
3.4: 0.71 0.11 0.12 0.00 0.00
3.6: 0.62 0.09 0.11 0.00 0.00
3.8: 0.57 0.08 0.11 0.00 0.00
4.0: 0.62 0.08 0.13 0.00 0.00
4.2: 0.59 0.08 0.13 0.00 0.00
4.4: 0.53 0.07 0.11 0.00 0.00
4.6: 0.47 0.06 0.10 0.00 0.00
4.8: 0.24 0.03 0.05 0.00 0.00
5.0: 0.11 0.01 0.01 0.00 0.00
5.2: 0.09 0.01 0.00 0.00 0.00
5.4: 0.27 0.02 0.01 0.00 0.00
5.6: 0.33 0.02 0.02 0.00 0.00
5.8: 0.37 0.02 0.02 0.00 0.00
6.0: 0.48 0.02 0.02 0.00 0.00

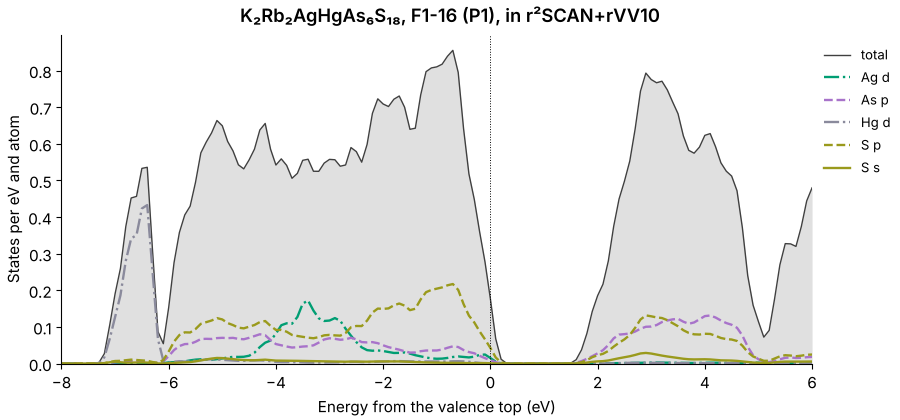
Density of states of F1-16, smeared by 0.1 eV. The gap on the k-mesh is 1.74 eV. The valence top has most weight on S p, and the conduction bottom on As p. No bands along a path were calculated for this cell of 60 atoms.

F1-333, an ordering of polymorph F1, has 60 atoms in the cell that was calculated.
Relaxed:
P1; a 7.207, b 15.044, c 15.270, α 92.0, β 92.5, γ 102.1
K 0.241 0.977 0.877
K 0.923 0.151 0.265
K 0.807 0.226 0.751
Rb 0.506 0.410 0.174
Rb 0.005 0.569 0.709
Rb 0.610 0.780 0.818
Rb 0.671 0.765 0.285
K 0.074 0.583 0.151
Ag 0.894 0.979 0.722
Ag 0.322 0.451 0.390
Hg 0.333 0.907 0.334
Hg 0.402 0.408 0.643
As 0.293 0.009 0.121
As 0.210 0.003 0.553
As 0.699 0.912 0.530
As 0.745 0.050 0.945
As 0.935 0.311 0.050
As 0.881 0.389 0.494
As 0.351 0.262 0.480
As 0.378 0.338 0.878
As 0.606 0.600 0.977
As 0.522 0.644 0.583
As 0.149 0.656 0.390
As 0.095 0.755 0.991
S 0.650 0.016 0.805
S 0.338 0.057 0.259
S 0.567 0.161 0.948
S 0.406 0.841 0.002
S 0.676 0.963 0.397
S 0.175 0.936 0.678
S 0.348 0.750 0.623
S 0.394 0.824 0.513
S 0.470 0.897 0.127
S 0.509 0.092 0.579
S 0.640 0.219 0.072
S 0.518 0.149 0.459
S 0.302 0.278 0.745
S 0.990 0.362 0.183
S 0.212 0.452 0.871
S 0.039 0.142 0.926
S 0.337 0.295 0.343
S 0.748 0.374 0.623
S 0.032 0.110 0.588
S 0.041 0.181 0.475
S 0.110 0.195 0.053
S 0.177 0.471 0.538
S 0.301 0.516 0.991
S 0.344 0.591 0.315
S 0.085 0.755 0.850
S 0.659 0.628 0.116
S 0.932 0.873 0.006
S 0.680 0.416 0.852
S 0.119 0.763 0.289
S 0.516 0.579 0.711
S 0.753 0.516 0.465
S 0.850 0.562 0.347
S 0.760 0.480 0.973
S 0.817 0.736 0.616
S 0.993 0.923 0.134
S 0.870 0.800 0.500
K has 7 or 8 S at 3.07–3.80 Å (uncounted ones from 3.88); Rb has 7 to 9 S at 3.20–3.89 Å (uncounted ones from 3.86); Ag has 2 or 3 S at 2.36–2.56 Å; Hg has 3 or 4 S at 2.43–2.69 Å; As has 3 S at 2.14–2.37 Å; S–S contacts of 2.05–2.07 Å.
By those neighbours, the K polyhedra share corners and edges with one another and form isolated groups and chains; the Rb polyhedra share corners and faces with one another and form chains; no two Ag share an anion; no two Hg share an anion; no two As share an anion. All the bonds between cations and anions together form sheets.
Volume 26.93 Å³/atom. Energy +7.0 meV/atom above DFT's lowest, where the learned potential had +7.5 above its own lowest of these.
On the final k-mesh, 4×2×2, the largest force is 0.041 eV/Å.
The gap is 1.57 eV, and the smallest direct one 1.62 eV.
The valence top lies at k = (0.000, 0.500, 0.500) in the calculated cell's axes, and is 50% S p, 27% Ag d, 9% As p and 4% Hg d. Its inverse masses along x, y and z are 0.55, 0.42 and 0.03 per electron mass.
The conduction bottom lies at k = (0.000, 0.000, 0.500) in the calculated cell's axes, and is 44% As p, 25% S p, 9% Hg s, 8% As s and 7% S s. Its inverse masses along x, y and z are 1.33, 0.67 and 0.03 per electron mass.
The relaxation and the bands in r²SCAN+rVV10 took 11531 s on 16 CPU cores (AMD EPYC).
In our DFT code, on that code's own k-mesh, r²SCAN without rVV10 gives a gap of 1.65 eV and the hybrid with 19.9% exact exchange 2.84 eV. That share is 1/ε∞, with ε∞ = 5.03 from r²SCAN's linear response for F1-1, since this one's own ε∞ wasn't calculated. Adding the shift gives 2.76 eV.

F1-92, an ordering of polymorph F1, has 60 atoms in the cell that was calculated.
Its relaxation, from the learned potential's structure, with the volume in Å³/atom, the pressure in GPa, the largest force in eV/Å and the energy in meV/atom above the last step's:
26.334 +1.24 3.550 +59.05
25.810 +1.59 3.559 +58.80
25.818 +1.43 3.081 +47.87
25.899 +1.11 2.303 +35.49
25.993 +0.81 1.639 +26.32
26.061 +0.68 1.083 +20.22
26.239 +0.45 0.754 +15.32
26.440 +0.21 0.556 +11.73
26.512 +0.11 0.348 +9.27
26.584 +0.01 0.290 +7.81
26.634 -0.04 0.278 +7.03
26.691 -0.05 0.228 +5.94
26.656 -0.04 0.196 +5.32
26.625 +0.03 0.421 +4.94
26.523 +0.08 0.246 +4.54
26.510 +0.09 0.363 +4.76
26.551 +0.12 0.302 +4.42
26.546 +0.07 0.181 +3.86
26.570 -0.05 0.229 +3.98
26.540 +0.07 0.218 +3.42
26.554 -0.02 0.431 +3.53
26.535 +0.01 0.148 +2.86
26.535 +0.01 0.148 +2.85
27.070 -0.29 0.151 +3.36
26.532 +0.05 0.143 +2.26
26.545 +0.03 0.196 +1.80
26.537 -0.01 0.275 +1.39
26.515 -0.04 0.348 +0.99
26.492 -0.02 0.360 +0.62
26.519 -0.02 0.212 +0.29
26.538 -0.03 0.222 +0.20
26.488 +0.07 0.110 +0.08
26.440 +0.05 0.071 +0.03
26.426 +0.06 0.089 +0.03
26.429 +0.08 0.079 +0.01
26.456 +0.05 0.029 0.00
Relaxed:
P1; a 6.911, b 15.091, c 15.433, α 95.6, β 96.5, γ 93.6
Rb 0.830 0.154 0.097
K 0.779 0.644 0.048
K 0.136 0.779 0.858
Rb 0.174 0.248 0.776
Rb 0.475 0.840 0.591
Rb 0.006 0.286 0.445
K 0.368 0.149 0.244
K 0.392 0.710 0.252
Ag 0.200 0.313 0.014
Ag 0.987 0.844 0.482
Hg 0.565 0.360 0.572
Hg 0.658 0.629 0.549
As 0.664 0.889 0.992
As 0.815 0.427 0.956
As 0.290 0.468 0.095
As 0.282 0.049 0.961
As 0.041 0.974 0.705
As 0.118 0.525 0.600
As 0.625 0.529 0.740
As 0.618 0.126 0.645
As 0.373 0.004 0.405
As 0.485 0.406 0.338
As 0.881 0.621 0.344
As 0.885 0.958 0.260
S 0.359 0.177 0.043
S 0.602 0.767 0.908
S 0.450 0.076 0.844
S 0.575 0.976 0.188
S 0.290 0.600 0.057
S 0.860 0.285 0.944
S 0.654 0.365 0.221
S 0.606 0.482 0.165
S 0.495 0.858 0.110
S 0.493 0.412 0.893
S 0.354 0.957 0.771
S 0.468 0.542 0.863
S 0.711 0.266 0.687
S 0.993 0.835 0.649
S 0.766 0.111 0.519
S 0.975 0.078 0.897
S 0.537 0.655 0.692
S 0.238 0.398 0.630
S 0.980 0.446 0.837
S 0.939 0.573 0.806
S 0.881 0.957 0.826
S 0.814 0.478 0.524
S 0.690 0.980 0.470
S 0.714 0.717 0.430
S 0.947 0.101 0.301
S 0.236 0.869 0.378
S 0.059 0.967 0.139
S 0.311 0.151 0.585
S 0.911 0.709 0.245
S 0.501 0.285 0.407
S 0.263 0.531 0.472
S 0.189 0.652 0.432
S 0.219 0.023 0.528
S 0.176 0.365 0.266
S 0.971 0.856 0.051
S 0.117 0.483 0.215
K has 6 to 8 S at 3.10–3.85 Å (uncounted ones from 3.77); Rb has 8 or 9 S at 3.25–3.97 Å; Ag has 2 or 4 S at 2.45–3.01 Å (uncounted ones from 3.04); Hg has 3 or 4 S at 2.43–2.65 Å; As has 3 S at 2.13–2.38 Å; S–S contacts of 2.05–2.07 Å.
By those neighbours, the K polyhedra share corners and edges with one another and form isolated groups and chains; the Rb polyhedra share corners and edges with one another and form chains and sheets; no two Ag share an anion; the Hg polyhedra share corners with one another and form isolated groups; no two As share an anion. All the bonds between cations and anions together form sheets.

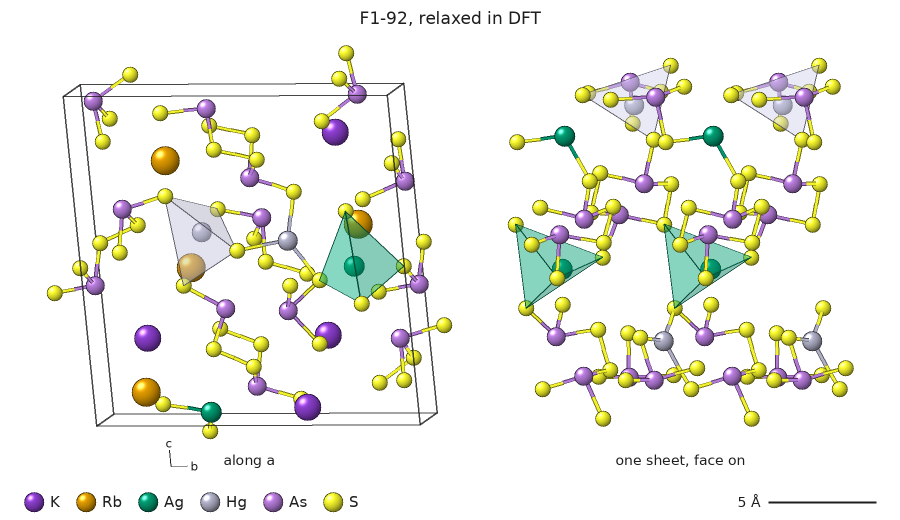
F1-92, relaxed in DFT, seen along a (left) and as one sheet, face on (right), with its conventional cell outlined. Polyhedra are drawn round Ag and Hg where four to nine neighbours enclose it, and the bonds of K and Rb are left out.

Volume 26.46 Å³/atom. Energy +4.2 meV/atom above DFT's lowest, where the learned potential had +4.1 above its own lowest of these.
On the final k-mesh, 4×2×2, the largest force is 0.047 eV/Å.
The gap is 1.81 eV, and the smallest direct one 1.87 eV.
The valence top lies at k = (0.000, 0.000, 0.500) in the calculated cell's axes, and is 63% S p, 21% As p and 6% As s. Its inverse masses along x, y and z are 0.26, 0.12 and 0.26 per electron mass.
The conduction bottom lies at k = (0.500, 0.500, 0.000) in the calculated cell's axes, and is 30% S p, 30% Hg s, 20% As p, 7% S s and 4% As d. Its inverse masses along x, y and z are 0.60, 0.13 and 0.35 per electron mass.
The relaxation and the bands in r²SCAN+rVV10 took 20446 s on 16 CPU cores (AMD EPYC), not counting earlier runs of it.
In our DFT code, on that code's own k-mesh, r²SCAN without rVV10 gives a gap of 1.89 eV and the hybrid with 19.9% exact exchange 3.06 eV. That share is 1/ε∞, with ε∞ = 5.03 from r²SCAN's linear response for F1-1, since this one's own ε∞ wasn't calculated. Adding the shift gives 2.98 eV.
The density of states per eV and atom, smeared by 0.1 eV, against the energy in eV from the valence top. An orbital's share counts only what lies in the atoms' spheres. Energies with no states are left out. Columns: total, Ag d, As p, S p, Hg d.
-7.2: 0.03 0.00 0.00 0.00 0.02
-7.0: 0.23 0.00 0.00 0.01 0.17
-6.8: 0.46 0.00 0.01 0.01 0.34
-6.6: 0.62 0.00 0.01 0.01 0.49
-6.4: 0.31 0.00 0.00 0.00 0.25
-6.2: 0.01 0.00 0.00 0.00 0.01
-6.0: 0.01 0.00 0.00 0.00 0.00
-5.8: 0.27 0.00 0.04 0.06 0.00
-5.6: 0.57 0.01 0.07 0.12 0.01
-5.4: 0.67 0.01 0.08 0.13 0.01
-5.2: 0.64 0.01 0.07 0.12 0.01
-5.0: 0.55 0.01 0.06 0.10 0.01
-4.8: 0.59 0.01 0.07 0.11 0.01
-4.6: 0.58 0.02 0.08 0.11 0.01
-4.4: 0.57 0.03 0.07 0.10 0.01
-4.2: 0.60 0.07 0.07 0.10 0.01
-4.0: 0.57 0.08 0.06 0.10 0.01
-3.8: 0.58 0.10 0.05 0.09 0.00
-3.6: 0.60 0.18 0.05 0.08 0.00
-3.4: 0.60 0.17 0.04 0.08 0.00
-3.2: 0.43 0.11 0.04 0.06 0.00
-3.0: 0.48 0.10 0.06 0.07 0.00
-2.8: 0.56 0.10 0.07 0.08 0.01
-2.6: 0.56 0.06 0.07 0.09 0.00
-2.4: 0.58 0.05 0.07 0.11 0.00
-2.2: 0.64 0.04 0.05 0.13 0.01
-2.0: 0.66 0.03 0.05 0.14 0.01
-1.8: 0.69 0.03 0.05 0.15 0.01
-1.6: 0.69 0.02 0.04 0.16 0.01
-1.4: 0.70 0.02 0.03 0.16 0.01
-1.2: 0.70 0.02 0.03 0.17 0.01
-1.0: 0.79 0.02 0.04 0.20 0.01
-0.8: 0.90 0.03 0.04 0.23 0.01
-0.6: 0.79 0.03 0.04 0.20 0.00
-0.4: 0.63 0.02 0.03 0.16 0.00
-0.2: 0.44 0.01 0.02 0.11 0.00
0.0: 0.20 0.00 0.01 0.05 0.00
0.2: 0.01 0.00 0.00 0.00 0.00
1.8: 0.09 0.00 0.01 0.01 0.00
2.0: 0.08 0.00 0.01 0.01 0.00
2.2: 0.16 0.00 0.03 0.02 0.00
2.4: 0.48 0.00 0.08 0.06 0.00
2.6: 0.60 0.00 0.09 0.08 0.00
2.8: 0.67 0.00 0.10 0.10 0.00
3.0: 0.79 0.00 0.10 0.13 0.00
3.2: 0.90 0.00 0.12 0.15 0.00
3.4: 0.80 0.00 0.13 0.13 0.00
3.6: 0.63 0.00 0.12 0.09 0.00
3.8: 0.62 0.00 0.13 0.08 0.00
4.0: 0.55 0.00 0.12 0.07 0.00
4.2: 0.60 0.00 0.13 0.08 0.00
4.4: 0.53 0.00 0.11 0.07 0.00
4.6: 0.32 0.00 0.07 0.04 0.00
4.8: 0.16 0.00 0.03 0.02 0.00
5.0: 0.27 0.00 0.03 0.03 0.00
5.2: 0.23 0.00 0.02 0.02 0.00
5.4: 0.18 0.00 0.01 0.01 0.00
5.6: 0.20 0.00 0.01 0.01 0.00
5.8: 0.26 0.00 0.01 0.01 0.00
6.0: 0.50 0.00 0.01 0.03 0.00
6.2: 0.51 0.00 0.01 0.03 0.00

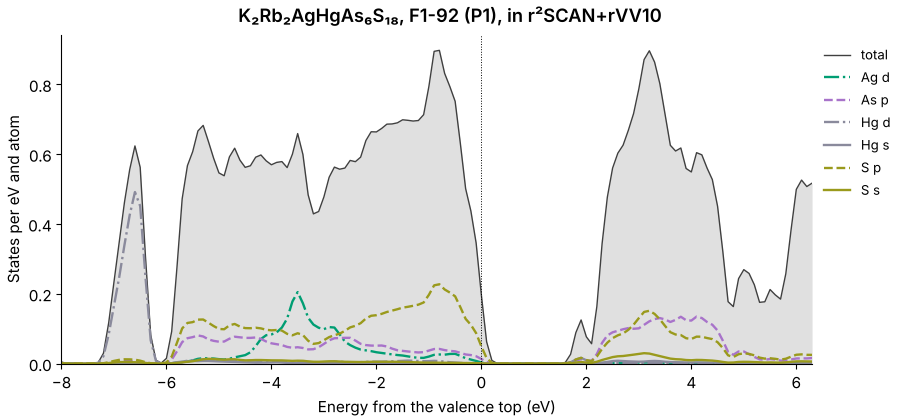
Density of states of F1-92, smeared by 0.1 eV. The gap on the k-mesh is 1.81 eV. The valence top has most weight on S p, and the conduction bottom on S p. No bands along a path were calculated for this cell of 60 atoms.

F1-SQS, a special quasirandom structure of polymorph F1, has 60 atoms in the cell that was calculated.
Relaxed:
P1; a 6.933, b 15.183, c 15.924, α 87.3, β 88.8, γ 80.0
K 0.245 0.172 0.721
K 0.566 0.300 0.824
K 0.081 0.427 0.167
K 0.463 0.562 0.668
Rb 0.978 0.788 0.774
Rb 0.708 0.167 0.282
Rb 0.909 0.811 0.254
Rb 0.507 0.611 0.162
Ag 0.397 0.903 0.334
Ag 0.024 0.429 0.649
Hg 0.473 0.930 0.813
Hg 0.883 0.461 0.387
As 0.247 0.003 0.114
As 0.142 0.004 0.581
As 0.751 0.926 0.505
As 0.601 0.081 0.970
As 0.623 0.331 0.058
As 0.501 0.372 0.519
As 0.084 0.259 0.479
As 0.991 0.397 0.897
As 0.026 0.640 0.990
As 0.899 0.657 0.566
As 0.515 0.649 0.400
As 0.383 0.773 0.972
S 0.613 0.065 0.830
S 0.143 0.008 0.242
S 0.339 0.199 0.966
S 0.612 0.853 0.013
S 0.666 0.976 0.378
S 0.160 0.972 0.717
S 0.637 0.755 0.625
S 0.522 0.833 0.522
S 0.501 0.880 0.133
S 0.396 0.084 0.553
S 0.371 0.250 0.082
S 0.301 0.137 0.437
S 0.972 0.333 0.780
S 0.618 0.379 0.183
S 0.742 0.516 0.874
S 0.858 0.158 0.954
S 0.014 0.307 0.347
S 0.388 0.356 0.649
S 0.897 0.124 0.614
S 0.816 0.188 0.500
S 0.876 0.208 0.070
S 0.748 0.448 0.540
S 0.759 0.568 0.990
S 0.799 0.609 0.326
S 0.479 0.768 0.837
S 0.018 0.643 0.125
S 0.134 0.893 0.945
S 0.252 0.472 0.867
S 0.374 0.748 0.305
S 0.986 0.594 0.689
S 0.255 0.495 0.481
S 0.367 0.528 0.366
S 0.274 0.516 0.986
S 0.122 0.753 0.559
S 0.016 0.924 0.061
S 0.011 0.828 0.454
K has 6 or 8 S at 3.00–3.78 Å (uncounted ones from 3.82); Rb has 7 or 8 S at 3.18–3.78 Å; Ag has 3 or 4 S at 2.45–2.59 Å; Hg has 3 S at 2.39–2.65 Å; As has 3 S at 2.15–2.37 Å; S–S contacts of 2.05–2.07 Å.
By those neighbours, the K polyhedra share corners and edges with one another and form chains; the Rb polyhedra share corners and edges with one another and form chains and sheets; no two Ag share an anion; no two Hg share an anion; no two As share an anion. All the bonds between cations and anions together form sheets.
Volume 27.48 Å³/atom. Energy +13.3 meV/atom above DFT's lowest, where the learned potential had +12.5 above its own lowest of these.
On the final k-mesh, 4×2×2, the largest force is 0.056 eV/Å.
The gap is 1.43 eV, and the smallest direct one 1.44 eV.
The valence top lies at k = (0.000, 0.000, 0.500) in the calculated cell's axes, and is 54% S p, 28% Ag d and 9% As p. Its inverse masses along x, y and z are 0.28, 0.18 and 0.06 per electron mass.
The conduction bottom lies at k = (0.000, 0.500, 0.000) in the calculated cell's axes, and is 31% S p, 26% Hg s, 18% As p, 10% S s and 5% Hg d. Its inverse masses along x, y and z are 0.32, 0.06 and 0.28 per electron mass.
The relaxation and the bands in r²SCAN+rVV10 took 14169 s on 16 CPU cores (Intel(R) Xeon(R) Processor).
In our DFT code, on that code's own k-mesh, r²SCAN without rVV10 gives a gap of 1.46 eV and the hybrid with 19.9% exact exchange 2.65 eV. That share is 1/ε∞, with ε∞ = 5.03 from r²SCAN's linear response for F1-1. Adding the shift gives 2.63 eV.

S105, an ordered state, has 60 atoms in the cell that was calculated.
Its relaxation, from the learned potential's structure, with the volume in Å³/atom, the pressure in GPa, the largest force in eV/Å and the energy in meV/atom above the last step's:
26.320 +0.67 0.251 +2.32
26.850 +0.36 0.252 +2.15
26.685 +0.04 0.117 +0.45
26.601 +0.03 0.093 +0.29
26.613 +0.06 0.038 +0.12
26.716 +0.09 0.056 +0.07
26.976 -0.12 0.121 +0.44
26.787 -0.08 0.027 +0.06
26.707 0.00 0.044 +0.08
26.682 +0.01 0.032 0.00
Relaxed:
P1; a 7.022, b 15.237, c 15.237, α 92.6, β 100.2, γ 92.4
K 0.801 0.620 0.063
K 0.978 0.296 0.431
K 0.307 0.205 0.188
K 0.921 0.861 0.412
Rb 0.255 0.755 0.891
Rb 0.206 0.246 0.790
Rb 0.474 0.838 0.570
Rb 0.349 0.719 0.241
Ag 0.794 0.770 0.770
Ag 0.761 0.195 0.089
Hg 0.570 0.343 0.580
Hg 0.631 0.609 0.553
As 0.754 0.897 0.984
As 0.856 0.409 0.985
As 0.270 0.479 0.092
As 0.334 0.053 0.952
As 0.070 0.958 0.700
As 0.108 0.510 0.611
As 0.640 0.512 0.754
As 0.629 0.121 0.655
As 0.378 0.035 0.391
As 0.469 0.416 0.350
As 0.853 0.621 0.348
As 0.832 0.016 0.238
S 0.419 0.188 0.996
S 0.751 0.761 0.927
S 0.477 0.055 0.824
S 0.535 0.980 0.147
S 0.273 0.612 0.049
S 0.952 0.277 0.994
S 0.634 0.379 0.236
S 0.581 0.496 0.176
S 0.571 0.859 0.090
S 0.525 0.396 0.918
S 0.387 0.932 0.765
S 0.498 0.523 0.877
S 0.690 0.256 0.713
S 0.975 0.821 0.654
S 0.790 0.136 0.537
S 0.016 0.078 0.888
S 0.541 0.642 0.701
S 0.231 0.380 0.625
S 0.000 0.428 0.861
S 0.950 0.554 0.820
S 0.936 0.955 0.825
S 0.803 0.466 0.534
S 0.691 0.020 0.468
S 0.657 0.696 0.427
S 0.798 0.157 0.250
S 0.333 0.896 0.361
S 0.009 0.033 0.127
S 0.317 0.146 0.586
S 0.864 0.721 0.252
S 0.471 0.287 0.412
S 0.235 0.533 0.481
S 0.153 0.655 0.441
S 0.228 0.030 0.515
S 0.159 0.387 0.272
S 0.052 0.908 0.077
S 0.105 0.503 0.212
K has 6 to 8 S at 3.05–3.79 Å (uncounted ones from 3.67); Rb has 7 to 10 S at 3.20–3.94 Å (uncounted ones from 3.98); Ag has 3 S at 2.47–2.64 Å; Hg has 3 or 4 S at 2.41–2.67 Å; As has 3 S at 2.14–2.37 Å; S–S contacts of 2.05–2.07 Å.
By those neighbours, the K polyhedra share corners, edges and faces with one another and form isolated groups and chains; the Rb polyhedra share corners, edges and faces with one another and form chains and sheets; no two Ag share an anion; the Hg polyhedra share corners with one another and form isolated groups; no two As share an anion. All the bonds between cations and anions together form sheets.

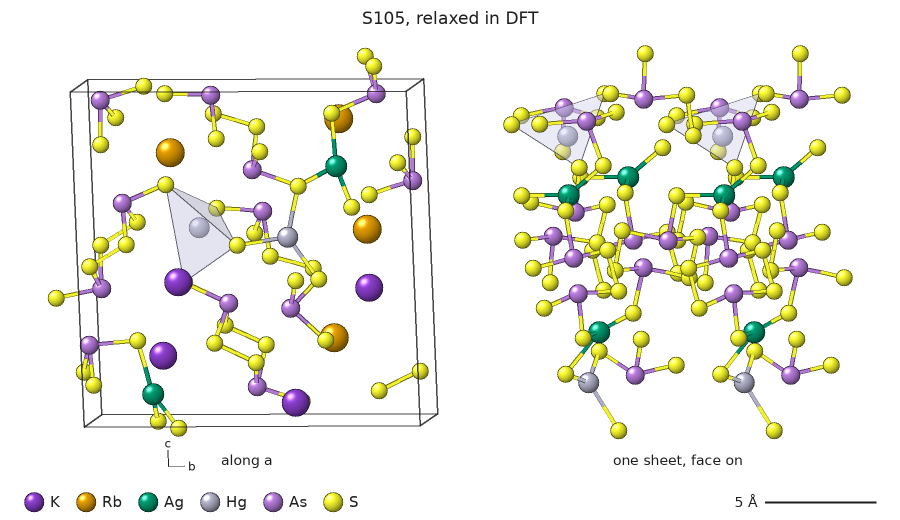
S105, relaxed in DFT, seen along a (left) and as one sheet, face on (right), with its conventional cell outlined. Polyhedra are drawn round Hg where four to nine neighbours enclose it, and the bonds of K and Rb are left out.

Volume 26.68 Å³/atom. Energy +3.9 meV/atom above DFT's lowest, where the learned potential had +3.7 above its own lowest of these.
On the final k-mesh, 4×2×2, the largest force is 0.042 eV/Å.
The gap is 1.62 eV, and direct.
The valence top lies at k = (0.000, 0.000, 0.000) in the calculated cell's axes, and is 57% S p, 34% Ag d and 4% As d. Its inverse masses along x, y and z are 0.84, 0.05 and 0.08 per electron mass.
The conduction bottom lies at k = (0.000, 0.000, 0.000) in the calculated cell's axes, and is 31% As p, 24% S p, 21% Hg s, 10% S s and 4% As s. Its inverse masses along x, y and z are 0.97, 0.41 and 0.72 per electron mass.
The relaxation and the bands in r²SCAN+rVV10 took 23784 s on 16 CPU cores (AMD EPYC).
In our DFT code, on that code's own k-mesh, r²SCAN without rVV10 gives a gap of 1.63 eV and the hybrid with 19.9% exact exchange 2.83 eV. That share is 1/ε∞, with ε∞ = 5.03 from r²SCAN's linear response for F1-1, since this one's own ε∞ wasn't calculated. Adding the shift gives 2.81 eV.
The density of states per eV and atom, smeared by 0.1 eV, against the energy in eV from the valence top. An orbital's share counts only what lies in the atoms' spheres. Energies with no states are left out. Columns: total, S p, As p, Ag d, Hg d.
-7.4: 0.06 0.00 0.00 0.00 0.05
-7.2: 0.28 0.01 0.00 0.00 0.20
-7.0: 0.47 0.01 0.01 0.00 0.35
-6.8: 0.49 0.01 0.01 0.00 0.38
-6.6: 0.34 0.01 0.00 0.00 0.27
-6.4: 0.02 0.00 0.00 0.00 0.02
-6.2: 0.03 0.01 0.00 0.00 0.00
-6.0: 0.23 0.05 0.03 0.00 0.01
-5.8: 0.59 0.12 0.07 0.00 0.01
-5.6: 0.58 0.11 0.07 0.01 0.01
-5.4: 0.63 0.12 0.07 0.01 0.01
-5.2: 0.68 0.13 0.08 0.01 0.01
-5.0: 0.56 0.10 0.07 0.01 0.01
-4.8: 0.52 0.09 0.07 0.02 0.01
-4.6: 0.58 0.11 0.08 0.03 0.01
-4.4: 0.53 0.10 0.07 0.03 0.01
-4.2: 0.47 0.08 0.05 0.05 0.01
-4.0: 0.57 0.10 0.05 0.10 0.00
-3.8: 0.59 0.09 0.05 0.15 0.00
-3.6: 0.64 0.09 0.05 0.19 0.00
-3.4: 0.50 0.07 0.05 0.12 0.00
-3.2: 0.56 0.08 0.07 0.10 0.01
-3.0: 0.57 0.08 0.07 0.11 0.01
-2.8: 0.51 0.08 0.06 0.08 0.00
-2.6: 0.63 0.11 0.06 0.07 0.00
-2.4: 0.68 0.13 0.06 0.05 0.01
-2.2: 0.69 0.14 0.05 0.04 0.01
-2.0: 0.71 0.16 0.04 0.03 0.01
-1.8: 0.72 0.16 0.04 0.03 0.01
-1.6: 0.67 0.15 0.03 0.03 0.01
-1.4: 0.62 0.15 0.03 0.02 0.01
-1.2: 0.83 0.20 0.04 0.02 0.01
-1.0: 0.92 0.23 0.04 0.02 0.01
-0.8: 0.79 0.20 0.04 0.02 0.00
-0.6: 0.67 0.17 0.04 0.02 0.00
-0.4: 0.35 0.09 0.02 0.02 0.00
-0.2: 0.14 0.03 0.01 0.02 0.00
0.0: 0.07 0.02 0.00 0.01 0.00
1.6: 0.07 0.01 0.01 0.00 0.00
1.8: 0.16 0.02 0.02 0.00 0.00
2.0: 0.20 0.02 0.03 0.00 0.00
2.2: 0.47 0.06 0.08 0.00 0.00
2.4: 0.57 0.08 0.10 0.00 0.00
2.6: 0.65 0.09 0.10 0.00 0.00
2.8: 0.80 0.13 0.10 0.00 0.00
3.0: 0.90 0.15 0.12 0.00 0.00
3.2: 0.79 0.13 0.13 0.00 0.00
3.4: 0.59 0.09 0.11 0.00 0.00
3.6: 0.54 0.07 0.11 0.00 0.00
3.8: 0.54 0.07 0.12 0.00 0.00
4.0: 0.59 0.07 0.13 0.00 0.00
4.2: 0.51 0.06 0.11 0.00 0.00
4.4: 0.48 0.06 0.10 0.00 0.00
4.6: 0.27 0.03 0.06 0.00 0.00
4.8: 0.13 0.02 0.02 0.00 0.00
5.0: 0.15 0.02 0.01 0.00 0.00
5.2: 0.22 0.02 0.01 0.00 0.00
5.4: 0.25 0.02 0.01 0.00 0.00
5.6: 0.33 0.02 0.01 0.00 0.00
5.8: 0.46 0.02 0.01 0.00 0.00

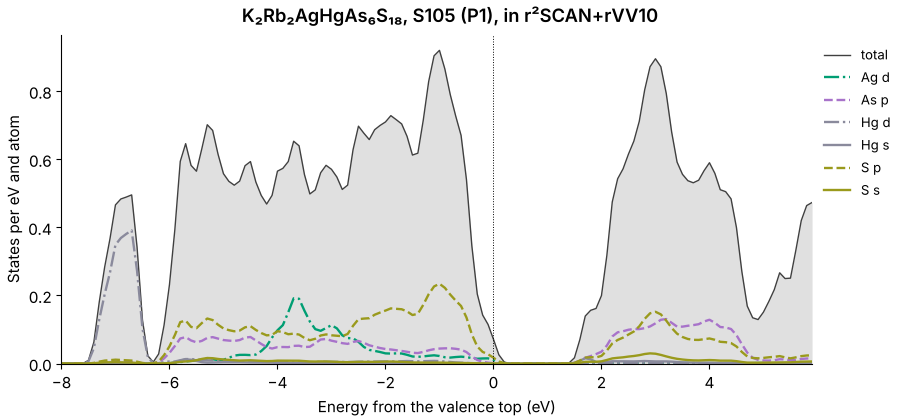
Density of states of S105, smeared by 0.1 eV. The gap on the k-mesh is 1.62 eV. The valence top has most weight on S p, and the conduction bottom on As p. No bands along a path were calculated for this cell of 60 atoms.

S113, an ordered state of polymorph S47, has 60 atoms in the cell that was calculated.
Relaxed:
P1; a 7.067, b 14.511, c 15.934, α 95.0, β 93.4, γ 98.7
K 0.160 0.909 0.856
K 0.225 0.963 0.363
K 0.062 0.603 0.697
K 0.645 0.752 0.283
Rb 0.815 0.121 0.228
Rb 0.839 0.237 0.763
Rb 0.416 0.365 0.153
Rb 0.012 0.562 0.158
Ag 0.728 0.979 0.673
Ag 0.703 0.772 0.832
Hg 0.465 0.445 0.654
Hg 0.399 0.449 0.392
As 0.265 0.003 0.104
As 0.187 0.025 0.594
As 0.736 0.925 0.498
As 0.668 0.009 0.933
As 0.878 0.283 0.021
As 0.925 0.402 0.512
As 0.397 0.256 0.493
As 0.341 0.345 0.858
As 0.544 0.599 0.994
As 0.556 0.684 0.596
As 0.146 0.660 0.390
As 0.048 0.730 0.011
S 0.597 0.923 0.810
S 0.327 0.092 0.221
S 0.497 0.129 0.907
S 0.360 0.809 0.004
S 0.751 0.955 0.369
S 0.080 0.039 0.718
S 0.386 0.809 0.606
S 0.431 0.838 0.484
S 0.435 0.878 0.123
S 0.503 0.104 0.624
S 0.574 0.198 0.026
S 0.558 0.130 0.502
S 0.311 0.303 0.722
S 0.910 0.330 0.154
S 0.168 0.467 0.857
S 0.969 0.090 0.911
S 0.515 0.299 0.374
S 0.811 0.406 0.640
S 0.031 0.145 0.558
S 0.106 0.175 0.439
S 0.048 0.158 0.029
S 0.231 0.487 0.537
S 0.235 0.515 0.982
S 0.339 0.576 0.315
S 0.979 0.695 0.875
S 0.548 0.603 0.129
S 0.877 0.853 0.017
S 0.644 0.424 0.856
S 0.110 0.751 0.291
S 0.533 0.631 0.721
S 0.787 0.532 0.483
S 0.854 0.558 0.363
S 0.706 0.470 0.981
S 0.857 0.773 0.624
S 0.969 0.924 0.134
S 0.913 0.802 0.503
K has 6 or 7 S at 3.09–3.68 Å (uncounted ones from 3.73); Rb has 8 or 9 S at 3.27–3.96 Å (uncounted ones from 4.02); Ag has 3 S at 2.47–2.72 Å; Hg has 3 or 4 S at 2.38–2.78 Å; As has 3 S at 2.15–2.35 Å; S–S contacts of 2.05–2.07 Å.
By those neighbours, the K polyhedra share corners and edges with one another and form isolated groups; the Rb polyhedra share corners, edges and faces with one another and form isolated groups and chains; the Ag polyhedra share corners with one another and form isolated groups; the Hg polyhedra share corners with one another and form isolated groups; no two As share an anion. All the bonds between cations and anions together form sheets.
Volume 26.74 Å³/atom. Energy +4.4 meV/atom above DFT's lowest, where the learned potential had +3.9 above its own lowest of these.
On the final k-mesh, 4×2×2, the largest force is 0.062 eV/Å.
The gap is 1.82 eV, and direct.
The valence top lies at k = (0.000, 0.000, 0.000) in the calculated cell's axes, and is 57% S p, 18% As p, 11% Ag d and 7% As s. Its inverse masses along x, y and z are 0.24, 0.55 and 0.23 per electron mass.
The conduction bottom lies at k = (0.000, 0.000, 0.000) in the calculated cell's axes, and is 27% S p, 26% Hg s, 24% As p, 11% S s and 3% As s. Its inverse masses along x, y and z are 0.69, 0.76 and 0.29 per electron mass.
The relaxation and the bands in r²SCAN+rVV10 took 24063 s on 16 CPU cores (AMD EPYC), not counting earlier runs of it.
In our DFT code, on that code's own k-mesh, r²SCAN without rVV10 gives a gap of 1.83 eV and the hybrid with 19.9% exact exchange 2.99 eV. That share is 1/ε∞, with ε∞ = 5.03 from r²SCAN's linear response for F1-1, since this one's own ε∞ wasn't calculated. Adding the shift gives 2.97 eV.

S164, an ordered state, has 60 atoms in the cell that was calculated.
Relaxed:
P1; a 7.063, b 14.792, c 15.619, α 96.2, β 93.4, γ 98.6
K 0.186 0.915 0.869
K 0.232 0.956 0.358
K 0.648 0.751 0.283
K 0.048 0.560 0.139
Rb 0.820 0.138 0.241
Rb 0.852 0.223 0.766
Rb 0.435 0.368 0.165
Rb 0.061 0.579 0.726
Ag 0.821 0.928 0.702
Ag 0.723 0.763 0.842
Hg 0.476 0.434 0.635
Hg 0.392 0.455 0.394
As 0.279 0.023 0.122
As 0.194 0.032 0.591
As 0.758 0.926 0.505
As 0.692 0.005 0.950
As 0.865 0.282 0.022
As 0.921 0.406 0.496
As 0.390 0.258 0.492
As 0.404 0.325 0.839
As 0.562 0.605 0.986
As 0.560 0.686 0.599
As 0.151 0.660 0.382
As 0.080 0.748 0.036
S 0.615 0.914 0.826
S 0.332 0.114 0.240
S 0.507 0.116 0.918
S 0.386 0.829 0.028
S 0.757 0.955 0.373
S 0.118 0.044 0.725
S 0.406 0.813 0.617
S 0.447 0.847 0.494
S 0.462 0.906 0.147
S 0.508 0.107 0.617
S 0.571 0.193 0.038
S 0.555 0.136 0.493
S 0.235 0.373 0.736
S 0.922 0.343 0.155
S 0.270 0.390 0.958
S 0.980 0.086 0.919
S 0.510 0.307 0.376
S 0.796 0.389 0.624
S 0.032 0.152 0.564
S 0.092 0.178 0.441
S 0.055 0.168 0.035
S 0.222 0.493 0.537
S 0.248 0.521 0.938
S 0.337 0.572 0.305
S 0.024 0.712 0.897
S 0.581 0.599 0.123
S 0.895 0.863 0.040
S 0.689 0.431 0.843
S 0.115 0.746 0.280
S 0.559 0.634 0.725
S 0.788 0.536 0.477
S 0.854 0.561 0.356
S 0.722 0.482 0.971
S 0.873 0.767 0.620
S 0.988 0.945 0.155
S 0.921 0.799 0.498
K has 7 or 8 S at 3.13–3.75 Å (uncounted ones from 3.81); Rb has 8 to 10 S at 3.18–4.06 Å (uncounted ones from 3.84); Ag has 3 S at 2.48–2.67 Å; Hg has 3 S at 2.39–2.65 Å; As has 3 S at 2.15–2.42 Å; S–S contacts of 2.03–2.07 Å.
By those neighbours, the K polyhedra share corners, edges and faces with one another and form isolated groups and chains; the Rb polyhedra share corners, edges and faces with one another and form chains; the Ag polyhedra share corners with one another and form isolated groups; the Hg polyhedra share corners with one another and form isolated groups; no two As share an anion. All the bonds between cations and anions together form a three-dimensional network.
Volume 26.65 Å³/atom. Energy +4.4 meV/atom above DFT's lowest, where the learned potential had +4.4 above its own lowest of these.
On the final k-mesh, 4×2×2, the largest force is 0.066 eV/Å.
The gap is 1.85 eV, and the smallest direct one 1.87 eV.
The valence top lies at k = (0.000, 0.500, 0.000) in the calculated cell's axes, and is 64% S p, 19% As p, 6% Ag d and 4% As s. Its inverse masses along x, y and z are 0.01, 0.14 and -0.03 per electron mass.
The conduction bottom lies at k = (0.500, 0.000, 0.500) in the calculated cell's axes, and is 30% S p, 28% Hg s, 24% As p, 6% S s and 4% As d. Its inverse masses along x, y and z are 0.89, 0.44 and 0.13 per electron mass.
The relaxation and the bands in r²SCAN+rVV10 took 14667 s on 16 CPU cores (AMD EPYC).
In our DFT code, on that code's own k-mesh, r²SCAN without rVV10 gives a gap of 1.90 eV and the hybrid with 19.9% exact exchange 3.06 eV. That share is 1/ε∞, with ε∞ = 5.03 from r²SCAN's linear response for F1-1, since this one's own ε∞ wasn't calculated. Adding the shift gives 3.00 eV.

S37, an ordered state, has 60 atoms in the cell that was calculated.
Its relaxation, from the learned potential's structure, with the volume in Å³/atom, the pressure in GPa, the largest force in eV/Å and the energy in meV/atom above the last step's:
26.312 +0.66 0.246 +2.02
26.842 +0.38 0.267 +1.78
26.864 +0.05 0.113 +0.28
26.573 +0.07 0.165 +0.43
26.701 +0.06 0.062 +0.05
26.673 +0.04 0.161 +0.17
26.687 +0.07 0.031 0.00
Relaxed:
P1; a 6.954, b 14.927, c 15.660, α 94.7, β 93.1, γ 97.9
K 0.178 0.914 0.863
K 0.233 0.949 0.344
K 0.650 0.744 0.282
K 0.039 0.563 0.154
Rb 0.847 0.137 0.232
Rb 0.820 0.217 0.757
Rb 0.460 0.387 0.155
Rb 0.051 0.600 0.711
Ag 0.737 0.955 0.674
Ag 0.717 0.787 0.843
Hg 0.432 0.383 0.638
Hg 0.407 0.447 0.400
As 0.304 0.014 0.113
As 0.172 0.025 0.583
As 0.759 0.922 0.485
As 0.703 0.025 0.948
As 0.922 0.293 0.025
As 0.926 0.399 0.511
As 0.408 0.244 0.482
As 0.355 0.339 0.871
As 0.568 0.596 0.981
As 0.562 0.695 0.604
As 0.166 0.653 0.387
As 0.080 0.746 0.031
S 0.622 0.939 0.826
S 0.360 0.102 0.230
S 0.527 0.141 0.921
S 0.391 0.821 0.016
S 0.764 0.947 0.352
S 0.081 0.031 0.713
S 0.418 0.829 0.610
S 0.443 0.847 0.483
S 0.471 0.890 0.135
S 0.501 0.089 0.607
S 0.614 0.214 0.038
S 0.549 0.114 0.481
S 0.312 0.272 0.739
S 0.956 0.345 0.159
S 0.178 0.457 0.861
S 0.005 0.100 0.919
S 0.527 0.301 0.367
S 0.808 0.396 0.640
S 0.035 0.153 0.558
S 0.098 0.182 0.435
S 0.091 0.169 0.036
S 0.242 0.475 0.547
S 0.260 0.513 0.984
S 0.353 0.566 0.311
S 0.996 0.709 0.894
S 0.603 0.611 0.119
S 0.906 0.866 0.033
S 0.658 0.411 0.852
S 0.128 0.739 0.284
S 0.553 0.657 0.735
S 0.801 0.531 0.486
S 0.867 0.558 0.364
S 0.736 0.472 0.973
S 0.876 0.772 0.616
S 0.002 0.945 0.145
S 0.922 0.796 0.490
K has 6 to 8 S at 3.08–3.70 Å; Rb has 8 or 9 S at 3.25–3.85 Å; Ag has 3 or 4 S at 2.48–2.97 Å; Hg has 3 S at 2.39–2.67 Å; As has 3 S at 2.15–2.36 Å; S–S contacts of 2.05–2.07 Å.
By those neighbours, the K polyhedra share corners, edges and faces with one another and form isolated groups and chains; the Rb polyhedra share corners and edges with one another and form chains; the Ag polyhedra share corners with one another and form isolated groups; the Hg polyhedra share corners with one another and form isolated groups; no two As share an anion. All the bonds between cations and anions together form sheets.

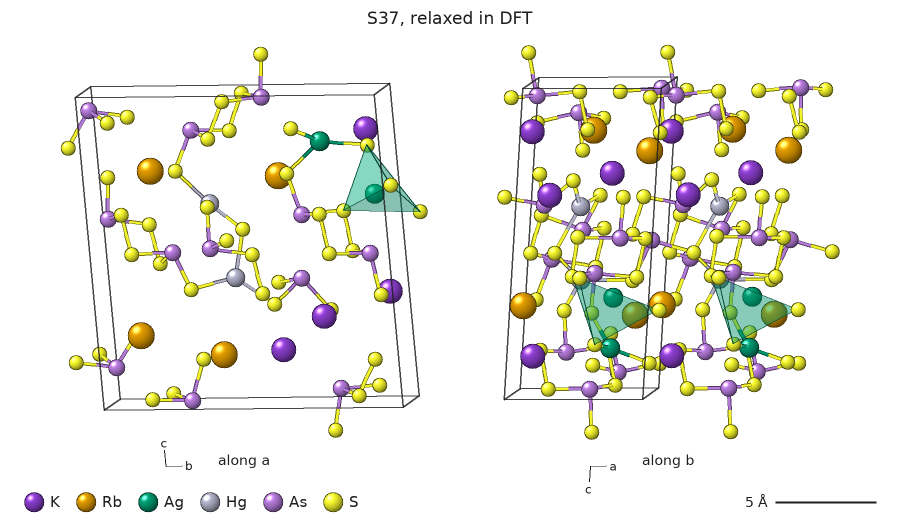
S37, relaxed in DFT, seen along a (left) and along b (right), with its conventional cell outlined. Polyhedra are drawn round Ag where four to nine neighbours enclose it, and the bonds of K and Rb are left out.

Volume 26.69 Å³/atom. Energy +2.7 meV/atom above DFT's lowest, where the learned potential had +2.5 above its own lowest of these.
On the final k-mesh, 4×2×2, the largest force is 0.048 eV/Å.
The gap is 1.69 eV, and the smallest direct one 1.70 eV.
The valence top lies at k = (0.000, 0.000, 0.500) in the calculated cell's axes, and is 58% S p, 19% Ag d, 13% As p and 4% As s. Its inverse masses along x, y and z are 0.26, 0.10 and 0.39 per electron mass.
The conduction bottom lies at k = (0.000, 0.000, 0.000) in the calculated cell's axes, and is 27% S p, 26% Hg s, 23% As p, 10% S s and 4% As s. Its inverse masses along x, y and z are 1.34, 0.15 and 0.19 per electron mass.
The relaxation and the bands in r²SCAN+rVV10 took 15874 s on 16 CPU cores (AMD EPYC).
In our DFT code, on that code's own k-mesh, r²SCAN without rVV10 gives a gap of 1.74 eV and the hybrid with 19.9% exact exchange 2.91 eV. That share is 1/ε∞, with ε∞ = 5.03 from r²SCAN's linear response for F1-1, since this one's own ε∞ wasn't calculated. Adding the shift gives 2.86 eV.
The density of states per eV and atom, smeared by 0.1 eV, against the energy in eV from the valence top. An orbital's share counts only what lies in the atoms' spheres. Energies with no states are left out. Columns: total, S p, As p, Ag d, Hg d.
-7.4: 0.01 0.00 0.00 0.00 0.01
-7.2: 0.20 0.01 0.00 0.00 0.14
-7.0: 0.42 0.01 0.01 0.00 0.30
-6.8: 0.54 0.01 0.01 0.00 0.43
-6.6: 0.46 0.00 0.00 0.00 0.38
-6.4: 0.04 0.00 0.00 0.00 0.03
-5.8: 0.13 0.03 0.02 0.00 0.00
-5.6: 0.64 0.13 0.08 0.00 0.01
-5.4: 0.72 0.14 0.09 0.01 0.01
-5.2: 0.64 0.12 0.07 0.01 0.01
-5.0: 0.61 0.12 0.06 0.01 0.01
-4.8: 0.54 0.10 0.06 0.01 0.01
-4.6: 0.53 0.10 0.07 0.02 0.01
-4.4: 0.57 0.10 0.07 0.03 0.01
-4.2: 0.61 0.11 0.07 0.03 0.01
-4.0: 0.39 0.07 0.04 0.03 0.00
-3.8: 0.49 0.09 0.05 0.05 0.01
-3.6: 0.47 0.08 0.05 0.07 0.00
-3.4: 0.53 0.08 0.05 0.13 0.00
-3.2: 0.73 0.09 0.05 0.25 0.00
-3.0: 0.65 0.07 0.05 0.25 0.00
-2.8: 0.49 0.07 0.06 0.10 0.00
-2.6: 0.53 0.09 0.08 0.05 0.00
-2.4: 0.58 0.11 0.07 0.05 0.00
-2.2: 0.66 0.13 0.06 0.05 0.01
-2.0: 0.73 0.15 0.06 0.05 0.01
-1.8: 0.72 0.15 0.05 0.04 0.01
-1.6: 0.75 0.17 0.04 0.03 0.01
-1.4: 0.67 0.16 0.03 0.02 0.01
-1.2: 0.67 0.16 0.03 0.02 0.01
-1.0: 0.61 0.15 0.03 0.01 0.00
-0.8: 0.83 0.21 0.04 0.02 0.00
-0.6: 0.85 0.22 0.04 0.03 0.00
-0.4: 0.82 0.21 0.04 0.03 0.00
-0.2: 0.49 0.12 0.03 0.02 0.00
0.0: 0.18 0.04 0.01 0.01 0.00
0.2: 0.01 0.00 0.00 0.00 0.00
1.6: 0.03 0.00 0.00 0.00 0.00
1.8: 0.10 0.01 0.01 0.00 0.00
2.0: 0.05 0.01 0.01 0.00 0.00
2.2: 0.24 0.03 0.04 0.00 0.00
2.4: 0.47 0.06 0.08 0.00 0.00
2.6: 0.53 0.07 0.09 0.00 0.00
2.8: 0.63 0.09 0.09 0.00 0.00
3.0: 0.77 0.13 0.10 0.00 0.00
3.2: 0.90 0.16 0.11 0.00 0.00
3.4: 0.81 0.13 0.12 0.00 0.00
3.6: 0.63 0.09 0.12 0.00 0.00
3.8: 0.58 0.08 0.12 0.00 0.00
4.0: 0.58 0.08 0.12 0.00 0.00
4.2: 0.53 0.07 0.12 0.00 0.00
4.4: 0.43 0.06 0.09 0.00 0.00
4.6: 0.41 0.05 0.09 0.00 0.00
4.8: 0.32 0.04 0.06 0.00 0.00
5.0: 0.26 0.03 0.04 0.00 0.00
5.2: 0.12 0.01 0.01 0.00 0.00
5.4: 0.18 0.01 0.01 0.00 0.00
5.6: 0.29 0.02 0.02 0.00 0.00
5.8: 0.26 0.02 0.01 0.00 0.00
6.0: 0.34 0.02 0.01 0.00 0.00
6.2: 0.44 0.02 0.01 0.00 0.00

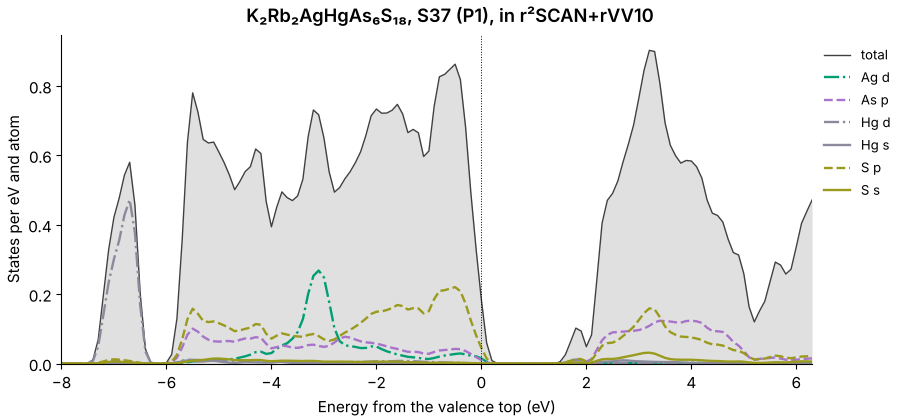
Density of states of S37, smeared by 0.1 eV. The gap on the k-mesh is 1.69 eV. The valence top has most weight on S p, and the conduction bottom on S p. No bands along a path were calculated for this cell of 60 atoms.

S47, an ordered state, has 60 atoms in the cell that was calculated.
Its relaxation, from the learned potential's structure, with the volume in Å³/atom, the pressure in GPa, the largest force in eV/Å and the energy in meV/atom above the last step's:
26.205 +0.68 0.250 +2.23
26.732 +0.36 0.249 +1.93
26.643 +0.10 0.125 +0.27
26.506 +0.03 0.154 +0.24
26.552 +0.04 0.029 0.00
Relaxed:
P1; a 7.084, b 14.445, c 15.863, α 95.3, β 93.5, γ 98.7
K 0.186 0.910 0.863
K 0.236 0.961 0.356
K 0.652 0.747 0.290
K 0.028 0.561 0.157
Rb 0.835 0.130 0.234
Rb 0.865 0.236 0.763
Rb 0.439 0.370 0.156
Rb 0.061 0.596 0.698
Ag 0.740 0.974 0.674
Ag 0.734 0.771 0.839
Hg 0.485 0.452 0.658
Hg 0.406 0.444 0.393
As 0.289 0.011 0.108
As 0.206 0.020 0.596
As 0.747 0.929 0.494
As 0.691 0.010 0.937
As 0.901 0.288 0.021
As 0.936 0.400 0.502
As 0.414 0.254 0.498
As 0.365 0.344 0.859
As 0.569 0.601 0.995
As 0.571 0.686 0.591
As 0.158 0.657 0.384
As 0.073 0.733 0.022
S 0.618 0.920 0.814
S 0.349 0.103 0.224
S 0.520 0.130 0.908
S 0.383 0.812 0.014
S 0.759 0.956 0.363
S 0.092 0.033 0.720
S 0.399 0.810 0.603
S 0.443 0.838 0.480
S 0.461 0.887 0.131
S 0.520 0.101 0.630
S 0.596 0.202 0.027
S 0.574 0.127 0.507
S 0.330 0.307 0.721
S 0.934 0.338 0.155
S 0.193 0.467 0.864
S 0.991 0.091 0.914
S 0.534 0.296 0.379
S 0.808 0.389 0.626
S 0.048 0.140 0.559
S 0.123 0.172 0.441
S 0.069 0.162 0.032
S 0.242 0.484 0.535
S 0.263 0.515 0.990
S 0.339 0.565 0.308
S 0.005 0.695 0.885
S 0.597 0.606 0.131
S 0.901 0.856 0.025
S 0.668 0.423 0.855
S 0.123 0.747 0.284
S 0.559 0.634 0.719
S 0.797 0.532 0.480
S 0.858 0.561 0.360
S 0.733 0.473 0.981
S 0.869 0.777 0.620
S 0.995 0.934 0.140
S 0.926 0.806 0.498
K has 5 to 8 S at 3.05–3.72 Å (uncounted ones from 3.67); Rb has 8 to 10 S at 3.25–4.06 Å (uncounted ones from 4.08); Ag has 3 S at 2.46–2.72 Å; Hg has 3 or 4 S at 2.39–2.68 Å; As has 3 S at 2.15–2.35 Å; S–S contacts of 2.05–2.07 Å.
By those neighbours, the K polyhedra share corners, edges and faces with one another and form isolated groups and chains; the Rb polyhedra share corners, edges and faces with one another and form chains; the Ag polyhedra share corners with one another and form isolated groups; the Hg polyhedra share corners with one another and form isolated groups; no two As share an anion. All the bonds between cations and anions together form sheets.

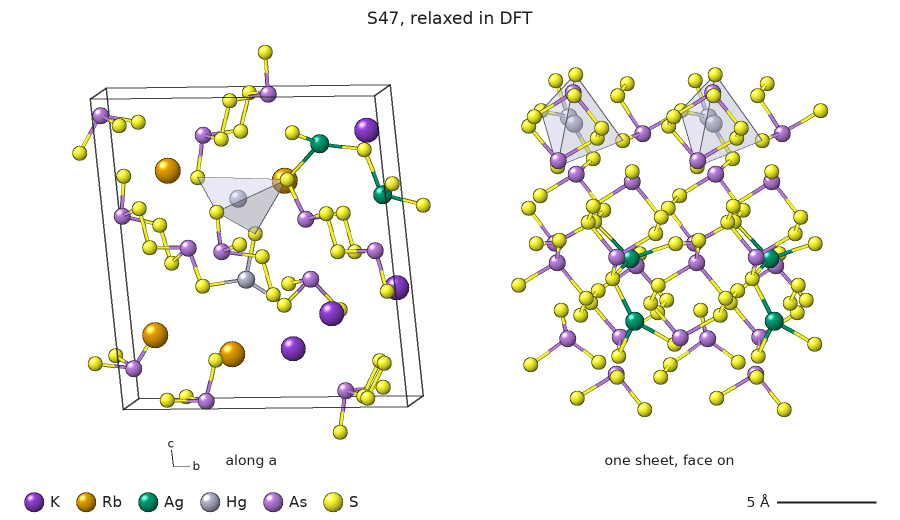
S47, relaxed in DFT, seen along a (left) and as one sheet, face on (right), with its conventional cell outlined. Polyhedra are drawn round Hg where four to nine neighbours enclose it, and the bonds of K and Rb are left out.

Volume 26.55 Å³/atom. Energy +2.8 meV/atom above DFT's lowest, where the learned potential had +2.7 above its own lowest of these.
On the final k-mesh, 4×2×2, the largest force is 0.065 eV/Å.
The gap is 1.77 eV, and the smallest direct one 1.80 eV.
The valence top lies at k = (0.000, 0.000, 0.000) in the calculated cell's axes, and is 57% S p, 18% As p, 10% Ag d and 8% As s. Its inverse masses along x, y and z are 0.18, 0.55 and 0.00 per electron mass.
The conduction bottom lies at k = (0.500, 0.000, 0.500) in the calculated cell's axes, and is 31% Hg s, 29% S p, 19% As p, 8% S s and 4% As d. Its inverse masses along x, y and z are 0.53, 0.88 and 0.03 per electron mass.
The relaxation and the bands in r²SCAN+rVV10 took 11604 s on 16 CPU cores (Intel(R) Xeon(R) Processor).
In our DFT code, on that code's own k-mesh, r²SCAN without rVV10 gives a gap of 1.82 eV and the hybrid with 19.9% exact exchange 2.96 eV. That share is 1/ε∞, with ε∞ = 5.03 from r²SCAN's linear response for F1-1, since this one's own ε∞ wasn't calculated. Adding the shift gives 2.92 eV.
The density of states per eV and atom, smeared by 0.1 eV, against the energy in eV from the valence top. An orbital's share counts only what lies in the atoms' spheres. Energies with no states are left out. Columns: total, S p, As p, Ag d, Hg d.
-7.0: 0.11 0.00 0.00 0.00 0.08
-6.8: 0.36 0.01 0.01 0.00 0.26
-6.6: 0.57 0.01 0.01 0.00 0.44
-6.4: 0.52 0.01 0.00 0.00 0.42
-6.2: 0.10 0.00 0.00 0.00 0.08
-5.8: 0.06 0.01 0.01 0.00 0.00
-5.6: 0.61 0.13 0.08 0.00 0.01
-5.4: 0.74 0.14 0.09 0.01 0.01
-5.2: 0.58 0.11 0.07 0.01 0.01
-5.0: 0.61 0.11 0.06 0.01 0.01
-4.8: 0.57 0.10 0.06 0.02 0.01
-4.6: 0.55 0.10 0.07 0.02 0.01
-4.4: 0.63 0.11 0.08 0.04 0.01
-4.2: 0.56 0.10 0.07 0.03 0.01
-4.0: 0.46 0.09 0.05 0.03 0.01
-3.8: 0.41 0.07 0.04 0.05 0.01
-3.6: 0.54 0.08 0.05 0.12 0.00
-3.4: 0.59 0.08 0.05 0.16 0.01
-3.2: 0.70 0.08 0.05 0.26 0.01
-3.0: 0.58 0.06 0.05 0.20 0.00
-2.8: 0.53 0.08 0.07 0.08 0.00
-2.6: 0.53 0.09 0.08 0.05 0.00
-2.4: 0.58 0.11 0.07 0.05 0.00
-2.2: 0.62 0.12 0.06 0.05 0.00
-2.0: 0.65 0.14 0.05 0.03 0.00
-1.8: 0.65 0.14 0.05 0.02 0.01
-1.6: 0.67 0.15 0.04 0.02 0.01
-1.4: 0.72 0.17 0.04 0.02 0.01
-1.2: 0.73 0.18 0.04 0.02 0.01
-1.0: 0.69 0.17 0.03 0.02 0.01
-0.8: 0.83 0.21 0.04 0.03 0.01
-0.6: 0.90 0.23 0.04 0.03 0.01
-0.4: 0.78 0.20 0.04 0.02 0.00
-0.2: 0.55 0.14 0.03 0.01 0.00
0.0: 0.22 0.05 0.01 0.01 0.00
0.2: 0.01 0.00 0.00 0.00 0.00
1.6: 0.01 0.00 0.00 0.00 0.00
1.8: 0.11 0.01 0.01 0.00 0.00
2.0: 0.05 0.01 0.00 0.00 0.00
2.2: 0.14 0.02 0.03 0.00 0.00
2.4: 0.49 0.06 0.09 0.00 0.00
2.6: 0.52 0.07 0.10 0.00 0.00
2.8: 0.60 0.09 0.09 0.00 0.00
3.0: 0.68 0.11 0.09 0.00 0.00
3.2: 0.82 0.14 0.10 0.00 0.00
3.4: 0.83 0.14 0.11 0.00 0.00
3.6: 0.71 0.11 0.12 0.00 0.00
3.8: 0.65 0.09 0.13 0.00 0.00
4.0: 0.59 0.08 0.13 0.00 0.00
4.2: 0.53 0.07 0.12 0.00 0.00
4.4: 0.46 0.06 0.10 0.00 0.00
4.6: 0.43 0.06 0.09 0.00 0.00
4.8: 0.37 0.05 0.07 0.00 0.00
5.0: 0.25 0.03 0.04 0.00 0.00
5.2: 0.10 0.01 0.01 0.00 0.00
5.4: 0.21 0.02 0.02 0.00 0.00
5.6: 0.23 0.02 0.01 0.00 0.00
5.8: 0.23 0.02 0.01 0.00 0.00
6.0: 0.35 0.02 0.01 0.00 0.00
6.2: 0.44 0.02 0.01 0.00 0.00

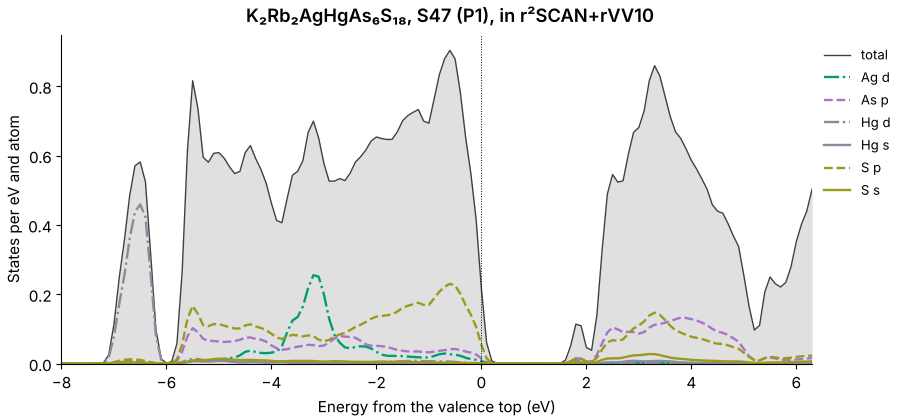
Density of states of S47, smeared by 0.1 eV. The gap on the k-mesh is 1.77 eV. The valence top has most weight on S p, and the conduction bottom on Hg s. No bands along a path were calculated for this cell of 60 atoms.

S5, an ordered state, has 60 atoms in the cell that was calculated.
Its relaxation, from the learned potential's structure, with the volume in Å³/atom, the pressure in GPa, the largest force in eV/Å and the energy in meV/atom above the last step's:
25.992 +0.70 0.260 +1.97
26.515 +0.37 0.255 +1.73
26.374 +0.04 0.071 +0.17
26.318 +0.05 0.057 +0.10
26.326 +0.06 0.019 0.00
Relaxed:
P1; a 7.040, b 15.049, c 15.080, α 86.0, β 82.3, γ 89.9
K 0.179 0.860 0.065
K 0.611 0.810 0.215
K 0.630 0.292 0.240
K 0.017 0.155 0.428
Rb 0.796 0.251 0.865
Rb 0.856 0.744 0.784
Rb 0.450 0.156 0.587
Rb 0.975 0.701 0.450
Ag 0.377 0.753 0.880
Ag 0.471 0.647 0.572
Hg 0.084 0.342 0.085
Hg 0.384 0.394 0.538
As 0.252 0.119 0.010
As 0.188 0.543 0.980
As 0.722 0.530 0.084
As 0.687 0.945 0.957
As 0.909 0.047 0.699
As 0.909 0.471 0.610
As 0.392 0.475 0.736
As 0.380 0.876 0.661
As 0.578 0.973 0.397
As 0.517 0.585 0.342
As 0.140 0.396 0.336
As 0.058 0.994 0.263
S 0.609 0.805 0.992
S 0.275 0.259 0.959
S 0.527 0.947 0.835
S 0.366 0.996 0.184
S 0.754 0.389 0.046
S 0.114 0.680 0.001
S 0.349 0.620 0.222
S 0.417 0.503 0.162
S 0.419 0.124 0.132
S 0.500 0.567 0.915
S 0.602 0.071 0.772
S 0.551 0.448 0.858
S 0.336 0.738 0.718
S 0.957 0.182 0.645
S 0.202 0.863 0.545
S 0.000 0.926 0.884
S 0.495 0.347 0.684
S 0.754 0.592 0.649
S 0.028 0.548 0.857
S 0.086 0.428 0.801
S 0.069 0.052 0.825
S 0.193 0.535 0.545
S 0.271 0.984 0.476
S 0.332 0.307 0.413
S 0.038 0.851 0.274
S 0.607 0.115 0.369
S 0.885 0.007 0.141
S 0.681 0.850 0.587
S 0.132 0.287 0.241
S 0.486 0.710 0.408
S 0.763 0.474 0.476
S 0.844 0.360 0.415
S 0.746 0.972 0.519
S 0.818 0.622 0.266
S 0.942 0.132 0.080
S 0.896 0.508 0.203
K has 6 to 9 S at 2.99–3.73 Å; Rb has 8 to 10 S at 3.27–3.92 Å (uncounted ones from 4.01); Ag has 4 S at 2.52–2.95 Å; Hg has 3 S at 2.44–2.56 Å; As has 3 S at 2.15–2.37 Å; S–S contacts of 2.05–2.07 Å.
By those neighbours, the K polyhedra share corners, edges and faces with one another and form chains; the Rb polyhedra share corners, edges and faces with one another and form chains; the Ag polyhedra share corners with one another and form isolated groups; no two Hg share an anion; no two As share an anion. All the bonds between cations and anions together form sheets.

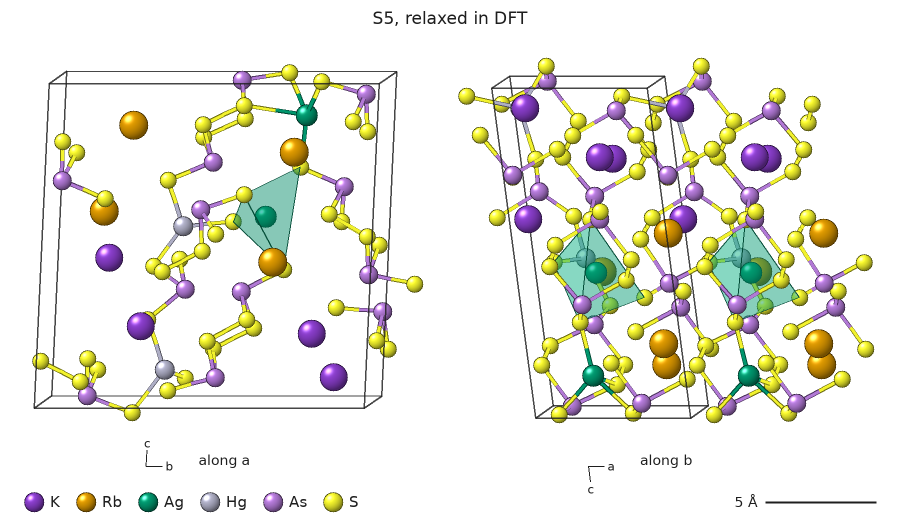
S5, relaxed in DFT, seen along a (left) and along b (right), with its conventional cell outlined. Polyhedra are drawn round Ag where four to nine neighbours enclose it, and the bonds of K and Rb are left out.

Volume 26.33 Å³/atom. Energy +0.2 meV/atom above DFT's lowest, where the learned potential had +0.8 above its own lowest of these.
On the final k-mesh, 4×2×2, the largest force is 0.051 eV/Å.
The gap is 1.58 eV, and direct.
The valence top lies at k = (0.000, 0.000, 0.000) in the calculated cell's axes, and is 54% S p, 19% Ag d, 14% As p and 7% As s. Its inverse masses along x, y and z are 0.04, 0.32 and 0.00 per electron mass.
The conduction bottom lies at k = (0.000, 0.000, 0.000) in the calculated cell's axes, and is 33% S p, 28% Hg s, 13% As p, 10% S s and 4% As s. Its inverse masses along x, y and z are 0.42, 0.48 and 0.71 per electron mass.
The relaxation and the bands in r²SCAN+rVV10 took 12224 s on 16 CPU cores (AMD EPYC).
In our DFT code, on that code's own k-mesh, r²SCAN without rVV10 gives a gap of 1.60 eV and the hybrid with 19.9% exact exchange 2.76 eV. That share is 1/ε∞, with ε∞ = 5.03 from r²SCAN's linear response for F1-1, since this one's own ε∞ wasn't calculated. Adding the shift gives 2.74 eV.
The density of states per eV and atom, smeared by 0.1 eV, against the energy in eV from the valence top. An orbital's share counts only what lies in the atoms' spheres. Energies with no states are left out. Columns: total, S p, As p, Ag d, Hg d.
-7.0: 0.20 0.01 0.00 0.00 0.14
-6.8: 0.70 0.02 0.01 0.00 0.52
-6.6: 0.55 0.01 0.01 0.00 0.43
-6.4: 0.21 0.00 0.00 0.00 0.17
-6.2: 0.02 0.00 0.00 0.00 0.00
-6.0: 0.19 0.04 0.02 0.00 0.00
-5.8: 0.41 0.09 0.05 0.00 0.01
-5.6: 0.34 0.07 0.04 0.00 0.01
-5.4: 0.61 0.12 0.07 0.00 0.01
-5.2: 0.71 0.14 0.07 0.01 0.01
-5.0: 0.59 0.11 0.07 0.01 0.01
-4.8: 0.53 0.10 0.07 0.01 0.01
-4.6: 0.55 0.10 0.07 0.02 0.01
-4.4: 0.61 0.11 0.08 0.03 0.01
-4.2: 0.58 0.10 0.07 0.04 0.01
-4.0: 0.53 0.10 0.06 0.04 0.01
-3.8: 0.43 0.08 0.04 0.04 0.00
-3.6: 0.49 0.07 0.04 0.11 0.00
-3.4: 0.52 0.07 0.04 0.14 0.00
-3.2: 0.65 0.08 0.06 0.20 0.00
-3.0: 0.68 0.09 0.08 0.18 0.00
-2.8: 0.59 0.08 0.07 0.13 0.00
-2.6: 0.56 0.09 0.06 0.10 0.00
-2.4: 0.59 0.11 0.06 0.06 0.00
-2.2: 0.69 0.14 0.06 0.04 0.00
-2.0: 0.69 0.14 0.05 0.04 0.01
-1.8: 0.72 0.16 0.04 0.03 0.01
-1.6: 0.66 0.15 0.03 0.03 0.01
-1.4: 0.65 0.15 0.03 0.02 0.01
-1.2: 0.76 0.19 0.03 0.02 0.01
-1.0: 0.88 0.22 0.04 0.02 0.01
-0.8: 0.90 0.23 0.05 0.03 0.01
-0.6: 0.73 0.18 0.04 0.03 0.00
-0.4: 0.55 0.14 0.03 0.03 0.00
-0.2: 0.30 0.07 0.02 0.02 0.00
0.0: 0.13 0.03 0.01 0.01 0.00
0.2: 0.01 0.00 0.00 0.00 0.00
1.6: 0.07 0.01 0.00 0.00 0.00
1.8: 0.08 0.01 0.01 0.00 0.00
2.0: 0.11 0.01 0.02 0.00 0.00
2.2: 0.34 0.04 0.06 0.00 0.00
2.4: 0.43 0.06 0.07 0.00 0.00
2.6: 0.56 0.08 0.09 0.00 0.00
2.8: 0.69 0.10 0.10 0.00 0.00
3.0: 0.79 0.14 0.10 0.00 0.00
3.2: 0.77 0.13 0.11 0.00 0.00
3.4: 0.69 0.11 0.12 0.00 0.00
3.6: 0.69 0.10 0.13 0.00 0.00
3.8: 0.67 0.09 0.14 0.00 0.00
4.0: 0.65 0.08 0.14 0.00 0.00
4.2: 0.59 0.08 0.13 0.00 0.00
4.4: 0.52 0.07 0.11 0.00 0.00
4.6: 0.38 0.05 0.08 0.00 0.00
4.8: 0.19 0.02 0.03 0.00 0.00
5.0: 0.08 0.01 0.01 0.00 0.00
5.2: 0.02 0.00 0.00 0.00 0.00
5.4: 0.15 0.01 0.01 0.00 0.00
5.6: 0.32 0.02 0.01 0.00 0.00
5.8: 0.45 0.03 0.02 0.00 0.00
6.0: 0.46 0.02 0.01 0.00 0.00
6.2: 0.53 0.02 0.02 0.00 0.00

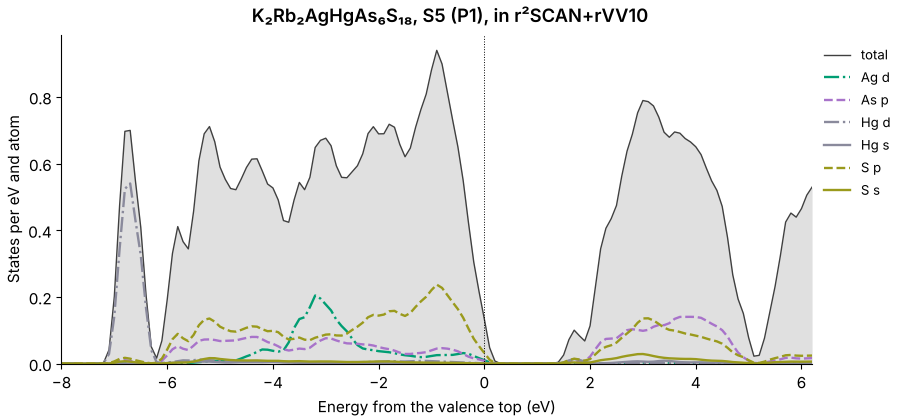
Density of states of S5, smeared by 0.1 eV. The gap on the k-mesh is 1.58 eV. The valence top has most weight on S p, and the conduction bottom on S p. No bands along a path were calculated for this cell of 60 atoms.

S62, an ordered state, has 60 atoms in the cell that was calculated.
Its relaxation, from the learned potential's structure, with the volume in Å³/atom, the pressure in GPa, the largest force in eV/Å and the energy in meV/atom above the last step's:
26.326 +0.67 0.257 +2.03
26.856 +0.37 0.242 +1.78
26.726 +0.12 0.080 +0.17
26.619 +0.06 0.056 +0.07
26.639 +0.04 0.019 0.00
Relaxed:
P1; a 7.114, b 14.936, c 15.204, α 91.1, β 98.3, γ 90.6
K 0.683 0.216 0.908
K 0.515 0.217 0.204
K 0.375 0.719 0.240
K 0.970 0.858 0.419
Rb 0.139 0.724 0.844
Rb 0.144 0.239 0.760
Rb 0.515 0.842 0.581
Rb 0.029 0.298 0.444
Ag 0.068 0.195 0.096
Ag 0.565 0.354 0.573
Hg 0.907 0.668 0.095
Hg 0.646 0.612 0.549
As 0.720 0.876 0.992
As 0.808 0.442 0.009
As 0.279 0.486 0.098
As 0.256 0.042 0.947
As 0.060 0.948 0.687
As 0.101 0.522 0.617
As 0.626 0.499 0.747
As 0.614 0.118 0.651
As 0.415 0.037 0.386
As 0.474 0.432 0.358
As 0.877 0.620 0.347
As 0.924 0.007 0.232
S 0.275 0.186 0.980
S 0.697 0.731 0.962
S 0.424 0.050 0.828
S 0.627 0.015 0.148
S 0.228 0.623 0.047
S 0.817 0.317 0.080
S 0.662 0.415 0.248
S 0.579 0.526 0.173
S 0.561 0.883 0.115
S 0.503 0.419 0.935
S 0.358 0.926 0.769
S 0.461 0.533 0.862
S 0.667 0.252 0.707
S 0.028 0.814 0.632
S 0.793 0.132 0.538
S 0.954 0.053 0.868
S 0.602 0.641 0.704
S 0.260 0.398 0.638
S 0.979 0.404 0.894
S 0.936 0.518 0.821
S 0.886 0.932 0.805
S 0.826 0.467 0.539
S 0.713 0.015 0.469
S 0.671 0.700 0.417
S 0.980 0.151 0.244
S 0.372 0.896 0.357
S 0.097 0.991 0.116
S 0.318 0.150 0.575
S 0.884 0.729 0.248
S 0.525 0.297 0.410
S 0.253 0.543 0.491
S 0.168 0.660 0.429
S 0.244 0.033 0.505
S 0.193 0.386 0.272
S 0.029 0.865 0.063
S 0.105 0.504 0.213
K has 7 or 9 S at 3.02–3.72 Å; Rb has 7 to 9 S at 3.21–4.11 Å (uncounted ones from 3.92); Ag has 3 or 4 S at 2.47–2.61 Å; Hg has 3 S at 2.44–2.58 Å; As has 3 S at 2.15–2.35 Å; S–S contacts of 2.05–2.06 Å.
By those neighbours, the K polyhedra share corners, edges and faces with one another and form isolated groups and chains; the Rb polyhedra share corners and edges with one another and form chains; no two Ag share an anion; no two Hg share an anion; no two As share an anion. All the bonds between cations and anions together form sheets.

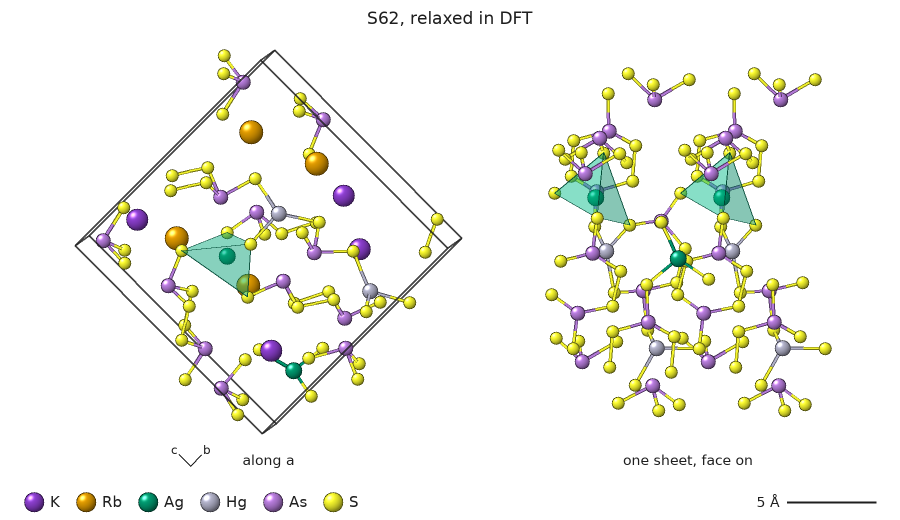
S62, relaxed in DFT, seen along a (left) and as one sheet, face on (right), with its conventional cell outlined. Polyhedra are drawn round Ag where four to nine neighbours enclose it, and the bonds of K and Rb are left out.

Volume 26.64 Å³/atom. Energy +2.3 meV/atom above DFT's lowest, where the learned potential had +3.2 above its own lowest of these.
On the final k-mesh, 4×2×2, the largest force is 0.059 eV/Å.
The gap is 1.69 eV, and the smallest direct one 1.72 eV.
The valence top lies at k = (0.000, 0.500, 0.500) in the calculated cell's axes, and is 54% S p, 17% Ag d, 13% As p and 6% As s. Its inverse masses along x, y and z are 0.59, 0.02 and 0.56 per electron mass.
The conduction bottom lies at k = (0.000, 0.000, 0.000) in the calculated cell's axes, and is 33% S p, 29% Hg s, 13% As p and 10% S s. Its inverse masses along x, y and z are 0.17, 0.53 and 0.38 per electron mass.
The relaxation and the bands in r²SCAN+rVV10 took 10358 s on 16 CPU cores (AMD EPYC).
In our DFT code, on that code's own k-mesh, r²SCAN without rVV10 gives a gap of 1.77 eV and the hybrid with 19.9% exact exchange 2.94 eV. That share is 1/ε∞, with ε∞ = 5.03 from r²SCAN's linear response for F1-1, since this one's own ε∞ wasn't calculated. Adding the shift gives 2.86 eV.
The density of states per eV and atom, smeared by 0.1 eV, against the energy in eV from the valence top. An orbital's share counts only what lies in the atoms' spheres. Energies with no states are left out. Columns: total, S p, As p, Ag d, Hg d.
-7.0: 0.09 0.00 0.00 0.00 0.07
-6.8: 0.58 0.02 0.01 0.00 0.42
-6.6: 0.71 0.01 0.01 0.00 0.55
-6.4: 0.28 0.00 0.00 0.00 0.22
-6.2: 0.01 0.00 0.00 0.00 0.01
-6.0: 0.16 0.03 0.02 0.00 0.00
-5.8: 0.39 0.09 0.05 0.00 0.01
-5.6: 0.38 0.08 0.05 0.00 0.01
-5.4: 0.59 0.11 0.07 0.00 0.01
-5.2: 0.62 0.12 0.06 0.01 0.01
-5.0: 0.64 0.12 0.07 0.01 0.01
-4.8: 0.54 0.10 0.07 0.01 0.01
-4.6: 0.59 0.11 0.08 0.02 0.01
-4.4: 0.63 0.11 0.08 0.03 0.01
-4.2: 0.53 0.10 0.07 0.03 0.01
-4.0: 0.43 0.08 0.05 0.03 0.01
-3.8: 0.47 0.09 0.05 0.05 0.01
-3.6: 0.60 0.09 0.05 0.14 0.00
-3.4: 0.65 0.09 0.05 0.20 0.00
-3.2: 0.53 0.07 0.05 0.15 0.00
-3.0: 0.61 0.08 0.07 0.13 0.00
-2.8: 0.62 0.09 0.07 0.12 0.00
-2.6: 0.54 0.09 0.06 0.08 0.00
-2.4: 0.58 0.10 0.06 0.06 0.00
-2.2: 0.69 0.14 0.06 0.05 0.00
-2.0: 0.72 0.15 0.05 0.04 0.01
-1.8: 0.72 0.16 0.04 0.03 0.01
-1.6: 0.65 0.15 0.03 0.02 0.01
-1.4: 0.65 0.15 0.03 0.02 0.01
-1.2: 0.75 0.18 0.03 0.02 0.01
-1.0: 0.79 0.20 0.04 0.02 0.01
-0.8: 0.86 0.22 0.04 0.03 0.01
-0.6: 0.75 0.19 0.04 0.03 0.00
-0.4: 0.56 0.14 0.03 0.03 0.00
-0.2: 0.40 0.10 0.02 0.03 0.00
0.0: 0.17 0.04 0.01 0.01 0.00
0.2: 0.01 0.00 0.00 0.00 0.00
1.6: 0.03 0.01 0.00 0.00 0.00
1.8: 0.12 0.02 0.01 0.00 0.00
2.0: 0.10 0.01 0.02 0.00 0.00
2.2: 0.25 0.03 0.05 0.00 0.00
2.4: 0.43 0.05 0.08 0.00 0.00
2.6: 0.54 0.08 0.08 0.00 0.00
2.8: 0.71 0.11 0.10 0.00 0.00
3.0: 0.83 0.14 0.11 0.00 0.00
3.2: 0.81 0.13 0.11 0.00 0.00
3.4: 0.73 0.11 0.12 0.00 0.00
3.6: 0.70 0.10 0.13 0.00 0.00
3.8: 0.66 0.09 0.14 0.00 0.00
4.0: 0.61 0.08 0.13 0.00 0.00
4.2: 0.57 0.07 0.12 0.00 0.00
4.4: 0.52 0.07 0.11 0.00 0.00
4.6: 0.40 0.05 0.08 0.00 0.00
4.8: 0.24 0.03 0.04 0.00 0.00
5.0: 0.07 0.01 0.01 0.00 0.00
5.2: 0.11 0.01 0.01 0.00 0.00
5.4: 0.18 0.01 0.01 0.00 0.00
5.6: 0.21 0.01 0.01 0.00 0.00
5.8: 0.39 0.02 0.02 0.00 0.00
6.0: 0.50 0.02 0.02 0.00 0.00
6.2: 0.60 0.03 0.02 0.00 0.00

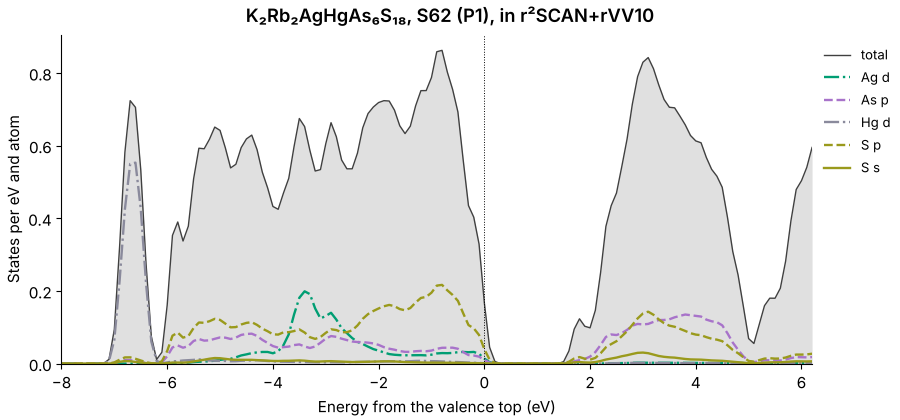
Density of states of S62, smeared by 0.1 eV. The gap on the k-mesh is 1.69 eV. The valence top has most weight on S p, and the conduction bottom on S p. No bands along a path were calculated for this cell of 60 atoms.

S77, an ordered state, has 60 atoms in the cell that was calculated.
Its relaxation, from the learned potential's structure, with the volume in Å³/atom, the pressure in GPa, the largest force in eV/Å and the energy in meV/atom above the last step's:
26.339 +0.69 0.271 +2.21
26.870 +0.32 0.272 +1.96
26.765 +0.14 0.102 +0.40
26.709 +0.02 0.053 +0.13
26.706 +0.01 0.042 +0.06
26.700 +0.02 0.023 0.00
Relaxed:
P1; a 6.938, b 14.649, c 16.051, α 93.0, β 92.6, γ 100.0
K 0.227 0.957 0.363
K 0.642 0.776 0.844
K 0.663 0.747 0.283
K 0.079 0.579 0.152
Rb 0.850 0.131 0.227
Rb 0.815 0.219 0.766
Rb 0.487 0.392 0.171
Rb 0.032 0.575 0.698
Ag 0.703 0.942 0.674
Ag 0.201 0.903 0.825
Hg 0.452 0.431 0.653
Hg 0.386 0.435 0.393
As 0.316 0.012 0.107
As 0.162 0.007 0.607
As 0.751 0.920 0.488
As 0.671 0.039 0.946
As 0.939 0.305 0.032
As 0.910 0.389 0.499
As 0.387 0.243 0.505
As 0.375 0.355 0.873
As 0.617 0.610 0.992
As 0.557 0.672 0.584
As 0.162 0.649 0.385
As 0.107 0.748 0.994
S 0.562 0.980 0.820
S 0.346 0.090 0.226
S 0.523 0.167 0.933
S 0.430 0.821 0.016
S 0.743 0.951 0.358
S 0.047 0.007 0.732
S 0.414 0.806 0.612
S 0.432 0.840 0.489
S 0.462 0.882 0.135
S 0.491 0.080 0.629
S 0.621 0.231 0.047
S 0.531 0.112 0.506
S 0.320 0.300 0.742
S 0.985 0.353 0.163
S 0.222 0.481 0.866
S 0.995 0.109 0.922
S 0.485 0.283 0.381
S 0.781 0.370 0.621
S 0.019 0.135 0.585
S 0.074 0.169 0.464
S 0.079 0.172 0.038
S 0.222 0.470 0.534
S 0.296 0.532 0.987
S 0.352 0.564 0.312
S 0.117 0.736 0.858
S 0.636 0.615 0.126
S 0.969 0.879 0.989
S 0.692 0.429 0.858
S 0.147 0.746 0.288
S 0.548 0.609 0.706
S 0.779 0.521 0.475
S 0.858 0.552 0.357
S 0.767 0.480 0.979
S 0.872 0.753 0.602
S 0.995 0.935 0.110
S 0.912 0.791 0.482
K has 6 to 8 S at 3.06–3.71 Å (uncounted ones from 3.77); Rb has 7 to 10 S at 3.28–4.02 Å (uncounted ones from 3.99); Ag has 3 or 4 S at 2.50–2.81 Å; Hg has 3 or 4 S at 2.40–2.67 Å; As has 3 S at 2.15–2.37 Å; S–S contacts of 2.05–2.07 Å.
By those neighbours, the K polyhedra share corners, edges and faces with one another and form chains; the Rb polyhedra share corners and edges with one another and form chains; the Ag polyhedra share corners with one another and form chains; the Hg polyhedra share corners with one another and form isolated groups; no two As share an anion. All the bonds between cations and anions together form sheets.

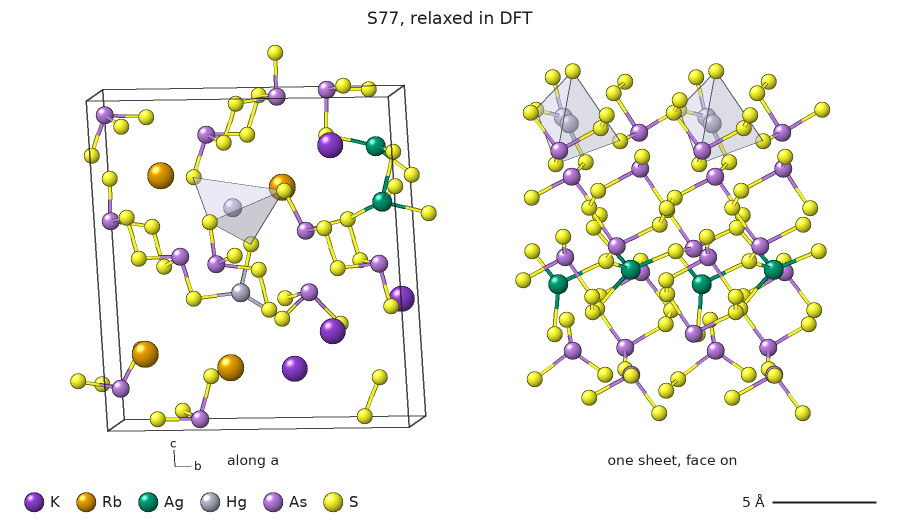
S77, relaxed in DFT, seen along a (left) and as one sheet, face on (right), with its conventional cell outlined. Polyhedra are drawn round Hg where four to nine neighbours enclose it, and the bonds of K and Rb are left out.

Volume 26.70 Å³/atom. Energy +4.2 meV/atom above DFT's lowest, where the learned potential had +3.4 above its own lowest of these.
On the final k-mesh, 4×2×2, the largest force is 0.051 eV/Å.
The gap is 1.64 eV, and the smallest direct one 1.77 eV.
The valence top lies at k = (0.000, 0.500, 0.000) in the calculated cell's axes, and is 55% S p, 30% Ag d and 8% As p. Its inverse masses along x, y and z are 1.24, 0.16 and 0.20 per electron mass.
The conduction bottom lies at k = (0.500, 0.000, 0.500) in the calculated cell's axes, and is 28% S p, 28% Hg s, 25% As p, 8% S s and 4% As s. Its inverse masses along x, y and z are 0.68, 0.79 and 0.05 per electron mass.
The relaxation and the bands in r²SCAN+rVV10 took 11741 s on 16 CPU cores (AMD EPYC).
In our DFT code, on that code's own k-mesh, r²SCAN without rVV10 gives a gap of 1.72 eV and the hybrid with 19.9% exact exchange 2.92 eV. That share is 1/ε∞, with ε∞ = 5.03 from r²SCAN's linear response for F1-1, since this one's own ε∞ wasn't calculated. Adding the shift gives 2.84 eV.
The density of states per eV and atom, smeared by 0.1 eV, against the energy in eV from the valence top. An orbital's share counts only what lies in the atoms' spheres. Energies with no states are left out. Columns: total, S p, As p, Ag d, Hg d.
-7.2: 0.12 0.00 0.00 0.00 0.09
-7.0: 0.38 0.01 0.01 0.00 0.27
-6.8: 0.56 0.01 0.01 0.00 0.43
-6.6: 0.52 0.01 0.00 0.00 0.42
-6.4: 0.08 0.00 0.00 0.00 0.07
-6.0: 0.07 0.02 0.01 0.00 0.00
-5.8: 0.49 0.10 0.06 0.01 0.01
-5.6: 0.69 0.13 0.08 0.01 0.01
-5.4: 0.56 0.11 0.06 0.01 0.01
-5.2: 0.56 0.10 0.06 0.01 0.01
-5.0: 0.66 0.12 0.07 0.01 0.01
-4.8: 0.55 0.10 0.07 0.01 0.01
-4.6: 0.55 0.10 0.07 0.02 0.01
-4.4: 0.58 0.11 0.07 0.03 0.01
-4.2: 0.54 0.10 0.07 0.04 0.00
-4.0: 0.44 0.08 0.04 0.06 0.01
-3.8: 0.47 0.08 0.04 0.08 0.00
-3.6: 0.58 0.09 0.06 0.11 0.00
-3.4: 0.60 0.08 0.06 0.17 0.00
-3.2: 0.61 0.07 0.06 0.20 0.00
-3.0: 0.63 0.08 0.07 0.16 0.01
-2.8: 0.53 0.08 0.07 0.08 0.00
-2.6: 0.54 0.09 0.06 0.07 0.00
-2.4: 0.58 0.11 0.06 0.06 0.00
-2.2: 0.66 0.13 0.05 0.04 0.01
-2.0: 0.65 0.14 0.05 0.03 0.01
-1.8: 0.72 0.16 0.04 0.03 0.01
-1.6: 0.74 0.17 0.04 0.02 0.01
-1.4: 0.71 0.17 0.03 0.02 0.01
-1.2: 0.72 0.17 0.03 0.02 0.01
-1.0: 0.83 0.21 0.04 0.02 0.01
-0.8: 0.81 0.20 0.04 0.02 0.01
-0.6: 0.72 0.18 0.04 0.02 0.00
-0.4: 0.66 0.17 0.04 0.02 0.00
-0.2: 0.33 0.08 0.02 0.02 0.00
0.0: 0.08 0.02 0.00 0.01 0.00
1.6: 0.05 0.01 0.01 0.00 0.00
1.8: 0.11 0.01 0.01 0.00 0.00
2.0: 0.15 0.02 0.03 0.00 0.00
2.2: 0.38 0.05 0.07 0.00 0.00
2.4: 0.46 0.06 0.08 0.00 0.00
2.6: 0.60 0.08 0.09 0.00 0.00
2.8: 0.66 0.10 0.09 0.00 0.00
3.0: 0.77 0.13 0.11 0.00 0.00
3.2: 0.84 0.14 0.12 0.00 0.00
3.4: 0.80 0.13 0.13 0.00 0.00
3.6: 0.68 0.10 0.13 0.00 0.00
3.8: 0.55 0.07 0.11 0.00 0.00
4.0: 0.55 0.07 0.12 0.00 0.00
4.2: 0.55 0.07 0.12 0.00 0.00
4.4: 0.43 0.05 0.10 0.00 0.00
4.6: 0.36 0.04 0.08 0.00 0.00
4.8: 0.23 0.03 0.04 0.00 0.00
5.0: 0.18 0.02 0.02 0.00 0.00
5.2: 0.15 0.01 0.01 0.00 0.00
5.4: 0.18 0.01 0.01 0.00 0.00
5.6: 0.24 0.02 0.01 0.00 0.00
5.8: 0.41 0.02 0.01 0.00 0.00
6.0: 0.46 0.02 0.02 0.00 0.00
6.2: 0.52 0.02 0.02 0.00 0.00

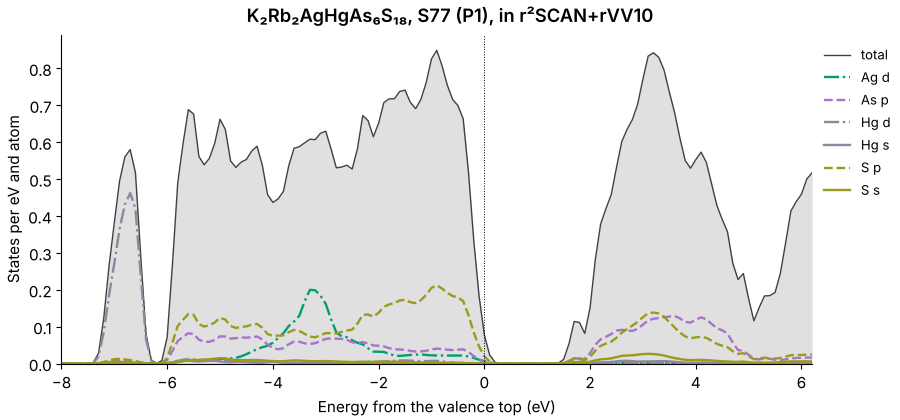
Density of states of S77, smeared by 0.1 eV. The gap on the k-mesh is 1.64 eV. The valence top has most weight on S p, and the conduction bottom on S p. No bands along a path were calculated for this cell of 60 atoms.

S84, an ordered state, has 60 atoms in the cell that was calculated.
Its relaxation, from the learned potential's structure, with the volume in Å³/atom, the pressure in GPa, the largest force in eV/Å and the energy in meV/atom above the last step's:
26.269 +0.68 0.265 +2.02
26.797 +0.36 0.260 +1.78
26.696 +0.07 0.101 +0.24
26.572 +0.06 0.102 +0.13
26.603 +0.07 0.035 0.00
Relaxed:
P1; a 6.978, b 14.909, c 15.638, α 94.0, β 92.3, γ 100.0
K 0.222 0.956 0.377
K 0.019 0.576 0.699
K 0.598 0.764 0.845
K 0.653 0.764 0.282
Rb 0.825 0.126 0.234
Rb 0.798 0.214 0.757
Rb 0.448 0.386 0.155
Rb 0.044 0.579 0.154
Ag 0.841 0.908 0.713
Ag 0.218 0.900 0.800
Hg 0.427 0.419 0.648
Hg 0.377 0.453 0.384
As 0.284 0.009 0.110
As 0.179 0.027 0.590
As 0.740 0.917 0.521
As 0.677 0.030 0.935
As 0.909 0.294 0.031
As 0.898 0.393 0.501
As 0.378 0.257 0.483
As 0.345 0.341 0.868
As 0.578 0.598 0.987
As 0.535 0.664 0.596
As 0.144 0.662 0.395
As 0.078 0.753 0.986
S 0.594 0.971 0.801
S 0.319 0.083 0.234
S 0.508 0.150 0.925
S 0.395 0.829 0.006
S 0.732 0.954 0.391
S 0.132 0.036 0.728
S 0.367 0.782 0.627
S 0.423 0.836 0.511
S 0.439 0.883 0.131
S 0.504 0.097 0.597
S 0.597 0.213 0.044
S 0.540 0.136 0.474
S 0.301 0.287 0.734
S 0.947 0.343 0.166
S 0.183 0.462 0.858
S 0.990 0.107 0.915
S 0.459 0.302 0.356
S 0.780 0.381 0.630
S 0.017 0.147 0.570
S 0.071 0.177 0.446
S 0.066 0.169 0.036
S 0.207 0.474 0.534
S 0.258 0.522 0.980
S 0.351 0.589 0.319
S 0.086 0.747 0.845
S 0.580 0.614 0.125
S 0.923 0.877 0.993
S 0.658 0.416 0.856
S 0.117 0.756 0.297
S 0.518 0.594 0.715
S 0.769 0.524 0.481
S 0.851 0.560 0.362
S 0.729 0.471 0.980
S 0.846 0.753 0.629
S 0.969 0.929 0.119
S 0.903 0.792 0.507
K has 6 or 8 S at 3.06–3.74 Å (uncounted ones from 3.73); Rb has 8 or 10 S at 3.26–3.99 Å; Ag has 3 S at 2.48–2.65 Å; Hg has 3 or 4 S at 2.38–2.70 Å; As has 3 S at 2.14–2.36 Å; S–S contacts of 2.04–2.06 Å.
By those neighbours, the K polyhedra share corners and edges with one another and form chains; the Rb polyhedra share corners, edges and faces with one another and form chains; the Ag polyhedra share corners with one another and form chains; the Hg polyhedra share corners with one another and form isolated groups; no two As share an anion. All the bonds between cations and anions together form sheets.

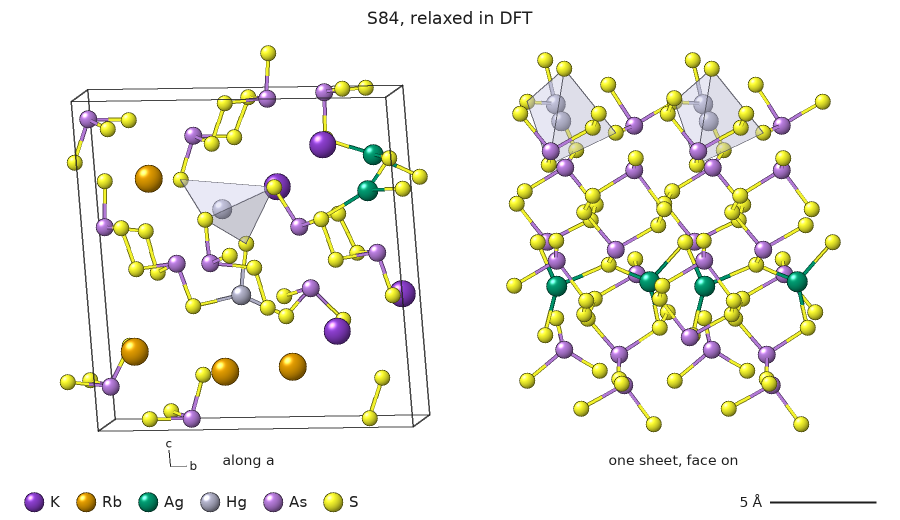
S84, relaxed in DFT, seen along a (left) and as one sheet, face on (right), with its conventional cell outlined. Polyhedra are drawn round Hg where four to nine neighbours enclose it, and the bonds of K and Rb are left out.

Volume 26.60 Å³/atom. Energy +3.9 meV/atom above DFT's lowest, where the learned potential had +3.5 above its own lowest of these.
On the final k-mesh, 4×2×2, the largest force is 0.070 eV/Å.
The gap is 1.93 eV, and the smallest direct one 1.94 eV.
The valence top lies at k = (0.000, 0.500, 0.000) in the calculated cell's axes, and is 68% S p, 13% As p and 12% Ag d. Its inverse masses along x, y and z are 0.78, 0.10 and 0.12 per electron mass.
The conduction bottom lies at k = (0.000, 0.000, 0.000) in the calculated cell's axes, and is 27% As p, 27% S p, 23% Hg s, 10% S s and 3% As s. Its inverse masses along x, y and z are 0.37, 0.19 and 0.40 per electron mass.
The relaxation and the bands in r²SCAN+rVV10 took 11263 s on 16 CPU cores (AMD EPYC).
In our DFT code, on that code's own k-mesh, r²SCAN without rVV10 gives a gap of 1.96 eV and the hybrid with 19.9% exact exchange 3.16 eV. That share is 1/ε∞, with ε∞ = 5.03 from r²SCAN's linear response for F1-1, since this one's own ε∞ wasn't calculated. Adding the shift gives 3.13 eV.
The density of states per eV and atom, smeared by 0.1 eV, against the energy in eV from the valence top. An orbital's share counts only what lies in the atoms' spheres. Energies with no states are left out. Columns: total, S p, As p, Ag d, Hg d.
-7.2: 0.01 0.00 0.00 0.00 0.00
-7.0: 0.17 0.01 0.00 0.00 0.11
-6.8: 0.37 0.01 0.01 0.00 0.27
-6.6: 0.47 0.01 0.01 0.00 0.36
-6.4: 0.55 0.01 0.00 0.00 0.45
-6.2: 0.10 0.00 0.00 0.00 0.08
-5.8: 0.16 0.03 0.02 0.00 0.00
-5.6: 0.61 0.13 0.08 0.01 0.01
-5.4: 0.64 0.12 0.08 0.01 0.01
-5.2: 0.60 0.11 0.07 0.01 0.01
-5.0: 0.64 0.12 0.07 0.02 0.01
-4.8: 0.62 0.11 0.07 0.02 0.01
-4.6: 0.49 0.09 0.06 0.02 0.01
-4.4: 0.62 0.11 0.08 0.04 0.01
-4.2: 0.59 0.10 0.07 0.06 0.01
-4.0: 0.51 0.08 0.05 0.09 0.00
-3.8: 0.59 0.09 0.05 0.12 0.01
-3.6: 0.55 0.08 0.05 0.13 0.00
-3.4: 0.52 0.08 0.05 0.13 0.00
-3.2: 0.50 0.07 0.05 0.13 0.00
-3.0: 0.57 0.07 0.06 0.16 0.00
-2.8: 0.60 0.08 0.07 0.12 0.01
-2.6: 0.55 0.09 0.07 0.07 0.00
-2.4: 0.51 0.09 0.06 0.05 0.00
-2.2: 0.65 0.13 0.06 0.04 0.00
-2.0: 0.64 0.14 0.05 0.02 0.01
-1.8: 0.66 0.15 0.05 0.02 0.01
-1.6: 0.75 0.17 0.04 0.02 0.01
-1.4: 0.69 0.16 0.03 0.02 0.01
-1.2: 0.65 0.16 0.03 0.02 0.01
-1.0: 0.71 0.17 0.03 0.02 0.01
-0.8: 0.89 0.22 0.04 0.02 0.01
-0.6: 0.84 0.21 0.04 0.02 0.01
-0.4: 0.72 0.19 0.04 0.01 0.00
-0.2: 0.59 0.15 0.04 0.02 0.00
0.0: 0.15 0.04 0.01 0.01 0.00
0.2: 0.01 0.00 0.00 0.00 0.00
1.8: 0.03 0.00 0.00 0.00 0.00
2.0: 0.14 0.02 0.02 0.00 0.00
2.2: 0.19 0.02 0.03 0.00 0.00
2.4: 0.44 0.05 0.08 0.00 0.00
2.6: 0.56 0.07 0.09 0.00 0.00
2.8: 0.60 0.09 0.09 0.00 0.00
3.0: 0.71 0.11 0.10 0.00 0.00
3.2: 0.84 0.14 0.11 0.00 0.00
3.4: 0.84 0.14 0.12 0.00 0.00
3.6: 0.68 0.11 0.11 0.00 0.00
3.8: 0.64 0.09 0.12 0.00 0.00
4.0: 0.57 0.08 0.11 0.00 0.00
4.2: 0.58 0.07 0.12 0.00 0.00
4.4: 0.51 0.06 0.11 0.00 0.00
4.6: 0.49 0.06 0.11 0.00 0.00
4.8: 0.32 0.04 0.07 0.00 0.00
5.0: 0.18 0.02 0.03 0.00 0.00
5.2: 0.17 0.02 0.02 0.00 0.00
5.4: 0.08 0.01 0.01 0.00 0.00
5.6: 0.17 0.01 0.01 0.00 0.00
5.8: 0.29 0.02 0.01 0.00 0.00
6.0: 0.42 0.02 0.01 0.00 0.00
6.2: 0.53 0.03 0.02 0.00 0.00

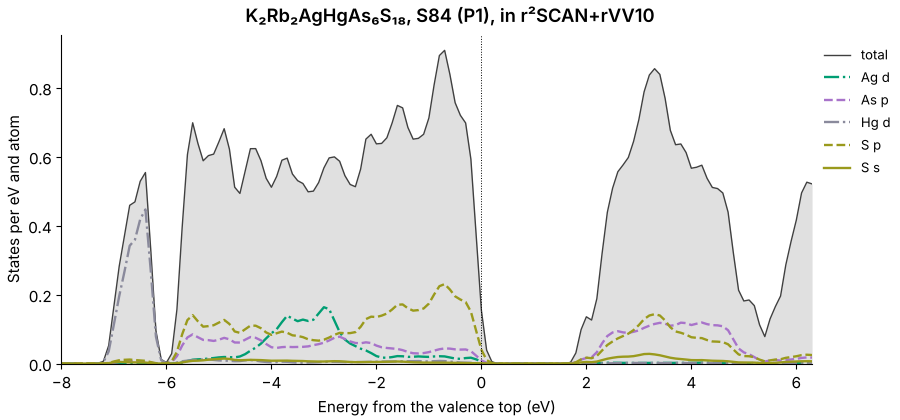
Density of states of S84, smeared by 0.1 eV. The gap on the k-mesh is 1.93 eV. The valence top has most weight on S p, and the conduction bottom on As p. No bands along a path were calculated for this cell of 60 atoms.
